# The electronic structure of AgB3PbF12, state by state

The nominal charges in AgB3PbF12 are Ag +1, B +3, Pb +2 and F -1. A search with a learned interatomic potential found its low states, of which a few were chosen to stand for the rest. The states were relaxed in DFT (VASP 6.6.1, r²SCAN+rVV10, PAW, a cutoff of 600 eV, no spin-orbit coupling and no U), keeping their symmetry. They were picked by the potential's energies, as the lowest states of the close polymorphs and of some unlike ones, with samples of the orderings, so some low states are left out. The relaxations used a coarser k-mesh than the final energies and bands. A structure is given by its space group, its conventional cell in Å and degrees, and one atom of each site, with its Wyckoff position and fractional coordinates. Wave vectors and meshes refer to the primitive cell that was calculated, which isn't always the one printed. An atom's neighbours are those within 1.2 times the distance of its nearest, with each distance scaled by the two atoms' covalent radii, and any within the sum of those radii.

F1-1, one ordering of polymorph F1, has 34 atoms in the cell that was calculated.
Relaxed:
P1; a 4.852, b 9.123, c 10.030, α 88.7, β 87.5, γ 90.0
Ag 0.613 0.124 0.820
Ag 0.333 0.876 0.180
B 0.177 0.691 0.477
B 0.772 0.309 0.523
B 0.795 0.660 0.130
B 0.174 0.863 0.829
B 0.152 0.340 0.870
B 0.773 0.137 0.171
Pb 0.682 0.627 0.750
Pb 0.265 0.373 0.250
F 0.187 0.707 0.846
F 0.333 0.420 0.783
F 0.350 0.622 0.569
F 0.599 0.378 0.431
F 0.048 0.588 0.111
F 0.760 0.293 0.153
F 0.847 0.415 0.616
F 0.936 0.738 0.547
F 0.904 0.896 0.796
F 0.616 0.578 0.217
F 0.901 0.413 0.889
F 0.584 0.099 0.274
F 0.638 0.193 0.587
F 0.838 0.797 0.185
F 0.242 0.930 0.946
F 0.705 0.070 0.054
F 0.107 0.203 0.815
F 0.310 0.808 0.413
F 0.013 0.262 0.453
F 0.668 0.680 0.008
F 0.364 0.901 0.726
F 0.043 0.104 0.204
F 0.279 0.319 0.993
F 0.102 0.586 0.384
Ag has 7 F at 2.40–2.77 Å; B has 4 F at 1.38–1.43 Å; Pb has 10 F at 2.48–2.95 Å.
By those neighbours, the Ag polyhedra share corners and edges with one another and form chains; no two B share an anion; the Pb polyhedra share corners with one another and form chains. All the bonds between cations and anions together form a three-dimensional network.
Volume 13.04 Å³/atom. Energy +8.4 meV/atom above DFT's lowest, where the learned potential had +4.2 above its own lowest of these.
On the final k-mesh, 5×3×3, the largest force is 0.043 eV/Å.
The gap is 4.49 eV, and the smallest direct one 4.67 eV.
The valence top lies at k = (-0.400, 0.333, 0.000) in the calculated cell's axes, and is 87% Ag d and 12% F p. Its inverse masses along x, y and z are 0.21, 0.03 and 0.01 per electron mass.
The conduction bottom lies at k = (0.000, 0.333, 0.000) in the calculated cell's axes, and is 37% Ag s, 21% Pb p, 18% F s and 17% F p. Its inverse masses along x, y and z are 1.11, 0.59 and 0.19 per electron mass.
The relaxation and the bands in r²SCAN+rVV10 took 2333 s on 60 CPU cores (Intel(R) Xeon(R) Processor).
In our DFT code, on that code's own k-mesh, r²SCAN without rVV10 gives a gap of 4.50 eV and the hybrid with 43.1% exact exchange 9.16 eV. That share is 1/ε∞, with ε∞ = 2.32 from r²SCAN's linear response for S26, since this one's own ε∞ wasn't calculated. Adding the shift gives 9.16 eV.

F1-SQS, a special quasirandom structure of polymorph F1, has 34 atoms in the cell that was calculated.
Relaxed:
P1; a 4.859, b 8.943, c 10.231, α 93.9, β 91.2, γ 91.7
Ag 0.714 0.118 0.191
Ag 0.301 0.385 0.747
B 0.811 0.307 0.491
B 0.230 0.724 0.513
B 0.228 0.324 0.111
B 0.808 0.154 0.830
B 0.829 0.657 0.888
B 0.245 0.836 0.167
Pb 0.356 0.876 0.800
Pb 0.741 0.597 0.257
F 0.802 0.308 0.830
F 0.651 0.605 0.785
F 0.617 0.380 0.567
F 0.398 0.630 0.438
F 0.959 0.378 0.124
F 0.243 0.676 0.168
F 0.154 0.656 0.627
F 0.034 0.265 0.566
F 0.087 0.110 0.822
F 0.395 0.385 0.219
F 0.092 0.604 0.878
F 0.423 0.895 0.266
F 0.374 0.859 0.553
F 0.212 0.168 0.119
F 0.690 0.101 0.943
F 0.343 0.876 0.045
F 0.853 0.819 0.876
F 0.694 0.182 0.418
F 0.995 0.755 0.440
F 0.341 0.363 0.996
F 0.659 0.084 0.722
F 0.975 0.880 0.183
F 0.714 0.632 0.007
F 0.912 0.410 0.398
Ag has 7 or 8 F at 2.36–2.81 Å (uncounted ones from 2.89); B has 4 F at 1.37–1.46 Å; Pb has 9 or 10 F at 2.43–2.90 Å.
By those neighbours, the Ag polyhedra share corners with one another and form chains; no two B share an anion; the Pb polyhedra share corners with one another and form chains. All the bonds between cations and anions together form a three-dimensional network.
Volume 13.03 Å³/atom. Energy +19.9 meV/atom above DFT's lowest, where the learned potential had +17.0 above its own lowest of these.
On the final k-mesh, 5×3×3, the largest force is 0.037 eV/Å.
The gap is 4.50 eV, and direct to within 0.005 eV.
The valence top lies at k = (0.000, -0.333, 0.333) in the calculated cell's axes, and is 89% Ag d and 10% F p. Its inverse masses along x, y and z are 0.01, 0.00 and 0.01 per electron mass.
The conduction bottom lies at k = (0.000, 0.333, 0.000) in the calculated cell's axes, and is 31% Pb p, 30% Ag s, 17% F s, 16% F p and 3% B s. Its inverse masses along x, y and z are 1.11, 0.76 and 0.45 per electron mass.
The relaxation and the bands in r²SCAN+rVV10 took 1603 s on 60 CPU cores (Intel(R) Xeon(R) Processor).
In our DFT code, on that code's own k-mesh, r²SCAN without rVV10 gives a gap of 4.51 eV and the hybrid with 43.1% exact exchange 8.81 eV. That share is 1/ε∞, with ε∞ = 2.32 from r²SCAN's linear response for S26, since this one's own ε∞ wasn't calculated. Adding the shift gives 8.80 eV.

F2-SQS, a special quasirandom structure of polymorph F2, has 34 atoms in the cell that was calculated.
Relaxed:
P1; a 6.391, b 7.381, c 9.626, α 75.0, β 81.2, γ 85.5
Ag 0.746 0.281 0.104
Ag 0.826 0.726 0.358
B 0.764 0.815 0.998
B 0.685 0.427 0.744
B 0.732 0.199 0.432
B 0.240 0.181 0.005
B 0.310 0.581 0.257
B 0.276 0.798 0.564
Pb 0.241 0.698 0.919
Pb 0.165 0.277 0.638
F 0.449 0.178 0.021
F 0.370 0.463 0.162
F 0.199 0.625 0.661
F 0.843 0.626 0.050
F 0.607 0.562 0.820
F 0.792 0.372 0.339
F 0.172 0.366 0.927
F 0.174 0.726 0.185
F 0.161 0.856 0.452
F 0.550 0.817 0.984
F 0.518 0.341 0.714
F 0.514 0.209 0.484
F 0.109 0.131 0.134
F 0.481 0.653 0.288
F 0.490 0.777 0.527
F 0.883 0.886 0.863
F 0.816 0.293 0.828
F 0.853 0.153 0.548
F 0.241 0.928 0.658
F 0.215 0.064 0.910
F 0.186 0.482 0.385
F 0.766 0.063 0.352
F 0.793 0.917 0.096
F 0.815 0.510 0.614
Ag has 8 or 9 F at 2.41–2.81 Å; B has 4 F at 1.36–1.46 Å; Pb has 9 or 10 F at 2.45–2.74 Å.
By those neighbours, the Ag polyhedra share corners and edges with one another and form chains; no two B share an anion; the Pb polyhedra share corners and edges with one another and form chains. All the bonds between cations and anions together form a three-dimensional network.
Volume 12.74 Å³/atom. Energy +19.0 meV/atom above DFT's lowest, where the learned potential had +17.4 above its own lowest of these.
On the final k-mesh, 4×3×3, the largest force is 0.033 eV/Å.
The gap is 4.57 eV, and the smallest direct one 4.63 eV.
The valence top lies at k = (0.000, -0.333, 0.333) in the calculated cell's axes, and is 90% Ag d and 10% F p. Its inverse masses along x, y and z are 0.02, 0.15 and 0.04 per electron mass.
The conduction bottom lies at k = (0.000, 0.000, 0.333) in the calculated cell's axes, and is 38% Pb p, 26% Ag s, 16% F s and 14% F p. Its inverse masses along x, y and z are 0.68, 0.45 and 0.70 per electron mass.
The relaxation and the bands in r²SCAN+rVV10 took 15.35 CPU core-hours.
In our DFT code, on that code's own k-mesh, r²SCAN without rVV10 gives a gap of 4.59 eV and the hybrid with 43.1% exact exchange 9.14 eV. That share is 1/ε∞, with ε∞ = 2.32 from r²SCAN's linear response for S26, since this one's own ε∞ wasn't calculated. Adding the shift gives 9.12 eV.
The r²SCAN and hybrid runs together took 1.68 CPU core-hours.

S1, an ordered state, has 34 atoms in the cell that was calculated.
Its relaxation, from the learned potential's structure, with the volume in Å³/atom, the pressure in GPa, the largest force in eV/Å and the energy in meV/atom above the last step's:
12.992 +0.64 0.296 +2.55
12.733 +0.83 0.256 +0.96
12.468 -0.58 0.233 +0.82
12.604 -0.01 0.081 +0.19
12.558 -0.34 0.181 +0.44
12.591 -0.02 0.041 +0.02
12.582 0.00 0.049 +0.03
12.585 -0.04 0.024 0.00
Relaxed:
P21; a 8.884, b 6.141, c 8.999, α 90.0, β 119.4, γ 90.0
Ag 2a 0.043 0.009 0.998
B 2a 0.898 0.267 0.607
B 2a 0.707 0.253 0.099
B 2a 0.389 0.254 0.290
Pb 2a 0.336 0.259 0.668
F 2a 0.209 0.701 0.996
F 2a 0.793 0.784 0.789
F 2a 0.006 0.786 0.212
F 2a 0.542 0.752 0.533
F 2a 0.471 0.758 0.011
F 2a 0.987 0.764 0.457
F 2a 0.417 0.052 0.235
F 2a 0.766 0.458 0.174
F 2a 0.462 0.421 0.243
F 2a 0.790 0.449 0.545
F 2a 0.749 0.095 0.224
F 2a 0.801 0.076 0.563
Ag has 7 F at 2.40–2.82 Å; B has 4 F at 1.39–1.42 Å; Pb has 9 F at 2.52–2.74 Å.
By those neighbours, the Ag polyhedra share faces with one another and form chains; no two B share an anion; no two Pb share an anion. All the bonds between cations and anions together form a three-dimensional network.

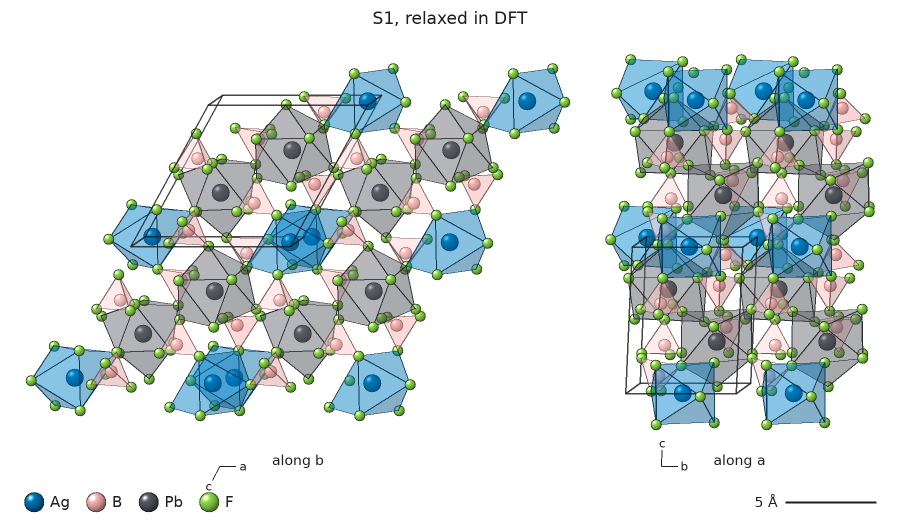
S1, relaxed in DFT, seen along b (left) and along a (right), with its conventional cell outlined. Polyhedra are drawn round Ag, B and Pb.

Volume 12.59 Å³/atom. Energy +2.0 meV/atom above DFT's lowest, where the learned potential had 0.0 above its own lowest of these.
On the final k-mesh, 4×3×3, the largest force is 0.025 eV/Å.
The gap is 4.40 eV, and direct.
The valence top lies at k = (0.000, -0.333, 0.333) in the calculated cell's axes, and is 87% Ag d and 12% F p. Its inverse masses along x, y and z are 0.01, 0.06 and 0.02 per electron mass.
The conduction bottom lies at k = (0.000, -0.333, 0.333) in the calculated cell's axes, and is 46% Ag s, 28% F p, 15% F s and 4% Pb p. Its inverse masses along x, y and z are 0.02, 0.94 and 0.03 per electron mass.
The relaxation and the bands in r²SCAN+rVV10 took 21.43 CPU core-hours.
In our DFT code, on that code's own k-mesh, r²SCAN without rVV10 gives a gap of 4.45 eV and the hybrid with 43.1% exact exchange 9.27 eV. That share is 1/ε∞, with ε∞ = 2.32 from r²SCAN's linear response for S26, since this one's own ε∞ wasn't calculated. Adding the shift gives 9.21 eV.
The r²SCAN and hybrid runs together took 1.32 CPU core-hours.
The bands nearest the valence top, in eV from it:
Γ: -0.57 -0.53 -0.50 -0.25 -0.12 -0.11 -0.10 0.00 4.40 6.07 6.11 6.21 6.23 6.69 6.79 7.34
Z: -0.54 -0.54 -0.48 -0.48 -0.07 -0.07 -0.05 -0.05 5.22 5.22 6.25 6.25 6.44 6.44 6.68 6.68
D: -0.54 -0.54 -0.49 -0.49 -0.07 -0.07 -0.05 -0.05 5.34 5.34 6.17 6.17 6.36 6.36 6.68 6.68
B: -0.57 -0.53 -0.50 -0.25 -0.12 -0.11 -0.10 0.00 4.40 5.92 6.17 6.21 6.30 6.71 6.76 7.38
A: -0.57 -0.53 -0.51 -0.25 -0.12 -0.11 -0.10 0.00 4.40 6.04 6.08 6.15 6.35 6.71 6.75 7.27
E: -0.54 -0.54 -0.49 -0.49 -0.07 -0.07 -0.05 -0.05 5.34 5.34 6.14 6.14 6.41 6.41 6.64 6.64
C_2: -0.54 -0.54 -0.49 -0.49 -0.07 -0.07 -0.05 -0.05 5.34 5.34 6.13 6.13 6.41 6.41 6.66 6.66
Y_2: -0.57 -0.52 -0.51 -0.24 -0.12 -0.11 -0.10 0.00 4.40 5.95 6.19 6.20 6.25 6.71 6.77 7.28
0.2 of the way from Γ to Z: -0.57 -0.53 -0.51 -0.28 -0.11 -0.10 -0.09 0.00 4.43 6.09 6.12 6.24 6.25 6.68 6.75 7.16
0.4 of the way from Γ to Z: -0.56 -0.52 -0.51 -0.34 -0.10 -0.09 -0.08 -0.01 4.52 6.12 6.13 6.29 6.31 6.57 6.66 6.88
0.6 of the way from Γ to Z: -0.56 -0.52 -0.51 -0.40 -0.09 -0.07 -0.06 -0.02 4.68 5.97 6.17 6.35 6.36 6.38 6.65 6.76
0.8 of the way from Γ to Z: -0.55 -0.53 -0.50 -0.45 -0.07 -0.06 -0.06 -0.03 4.91 5.59 6.21 6.29 6.41 6.42 6.66 6.71
0.2 of the way from Z to D: -0.54 -0.54 -0.49 -0.49 -0.07 -0.07 -0.05 -0.05 5.23 5.23 6.25 6.25 6.43 6.43 6.67 6.67
0.4 of the way from Z to D: -0.54 -0.54 -0.49 -0.49 -0.07 -0.07 -0.05 -0.05 5.26 5.26 6.23 6.23 6.42 6.42 6.67 6.67
0.6 of the way from Z to D: -0.54 -0.54 -0.49 -0.49 -0.07 -0.07 -0.05 -0.05 5.29 5.29 6.21 6.21 6.39 6.39 6.67 6.67
0.8 of the way from Z to D: -0.54 -0.54 -0.49 -0.49 -0.07 -0.07 -0.05 -0.05 5.32 5.32 6.18 6.18 6.36 6.36 6.68 6.68
0.2 of the way from D to B: -0.55 -0.53 -0.51 -0.45 -0.08 -0.06 -0.06 -0.03 5.02 5.69 6.18 6.19 6.31 6.37 6.67 6.68
0.4 of the way from D to B: -0.56 -0.52 -0.52 -0.40 -0.09 -0.08 -0.06 -0.02 4.75 5.95 6.20 6.25 6.36 6.38 6.66 6.68
0.6 of the way from D to B: -0.57 -0.53 -0.51 -0.34 -0.10 -0.09 -0.08 -0.01 4.56 5.98 6.19 6.23 6.34 6.66 6.70 6.78
0.8 of the way from D to B: -0.57 -0.53 -0.50 -0.28 -0.11 -0.10 -0.10 0.00 4.44 5.94 6.17 6.22 6.31 6.69 6.74 7.19
0.2 of the way from B to Γ: -0.57 -0.53 -0.50 -0.25 -0.12 -0.11 -0.10 0.00 4.40 5.93 6.14 6.23 6.29 6.71 6.76 7.38
0.4 of the way from B to Γ: -0.57 -0.53 -0.50 -0.25 -0.12 -0.11 -0.10 0.00 4.40 5.96 6.12 6.24 6.29 6.70 6.77 7.37
0.6 of the way from B to Γ: -0.57 -0.53 -0.50 -0.25 -0.12 -0.11 -0.10 0.00 4.40 6.00 6.12 6.23 6.28 6.70 6.78 7.35
0.8 of the way from B to Γ: -0.57 -0.53 -0.50 -0.25 -0.12 -0.11 -0.10 0.00 4.40 6.04 6.12 6.22 6.25 6.69 6.78 7.34
0.2 of the way from Γ to A: -0.57 -0.53 -0.50 -0.25 -0.12 -0.11 -0.10 0.00 4.40 6.04 6.15 6.18 6.27 6.69 6.78 7.33
0.4 of the way from Γ to A: -0.57 -0.53 -0.51 -0.25 -0.12 -0.11 -0.10 0.00 4.40 6.02 6.12 6.19 6.30 6.70 6.78 7.30
0.6 of the way from Γ to A: -0.57 -0.53 -0.51 -0.25 -0.12 -0.11 -0.10 0.00 4.40 6.02 6.08 6.20 6.33 6.70 6.76 7.28
0.8 of the way from Γ to A: -0.57 -0.53 -0.51 -0.25 -0.12 -0.11 -0.10 0.00 4.40 6.04 6.06 6.18 6.34 6.71 6.75 7.28
0.2 of the way from A to E: -0.57 -0.53 -0.51 -0.28 -0.11 -0.10 -0.10 0.00 4.44 6.05 6.09 6.16 6.36 6.68 6.73 7.13
0.4 of the way from A to E: -0.56 -0.52 -0.51 -0.34 -0.10 -0.09 -0.08 -0.01 4.56 6.05 6.15 6.18 6.39 6.61 6.68 6.79
0.6 of the way from A to E: -0.56 -0.52 -0.51 -0.40 -0.09 -0.08 -0.06 -0.02 4.75 5.98 6.18 6.23 6.36 6.41 6.64 6.66
0.8 of the way from A to E: -0.55 -0.53 -0.50 -0.45 -0.08 -0.06 -0.06 -0.03 5.01 5.70 6.16 6.16 6.36 6.43 6.64 6.65
0.2 of the way from E to Z: -0.54 -0.54 -0.49 -0.49 -0.07 -0.07 -0.05 -0.05 5.32 5.32 6.16 6.16 6.41 6.41 6.64 6.64
0.4 of the way from E to Z: -0.54 -0.54 -0.49 -0.49 -0.07 -0.07 -0.05 -0.05 5.29 5.29 6.20 6.20 6.42 6.42 6.65 6.65
0.6 of the way from E to Z: -0.54 -0.54 -0.49 -0.49 -0.07 -0.07 -0.05 -0.05 5.26 5.26 6.23 6.23 6.43 6.43 6.66 6.66
0.8 of the way from E to Z: -0.54 -0.54 -0.49 -0.49 -0.07 -0.07 -0.05 -0.05 5.23 5.23 6.25 6.25 6.44 6.44 6.67 6.67
0.2 of the way from Z to C_2: -0.54 -0.54 -0.49 -0.49 -0.07 -0.07 -0.05 -0.05 5.23 5.23 6.25 6.25 6.44 6.44 6.67 6.67
0.4 of the way from Z to C_2: -0.54 -0.54 -0.49 -0.49 -0.07 -0.07 -0.05 -0.05 5.26 5.26 6.22 6.22 6.43 6.43 6.66 6.66
0.6 of the way from Z to C_2: -0.54 -0.54 -0.49 -0.49 -0.07 -0.07 -0.05 -0.05 5.30 5.30 6.18 6.18 6.42 6.42 6.65 6.65
0.8 of the way from Z to C_2: -0.54 -0.54 -0.49 -0.49 -0.07 -0.07 -0.05 -0.05 5.33 5.33 6.15 6.15 6.41 6.41 6.65 6.65
0.2 of the way from C_2 to Y_2: -0.55 -0.53 -0.50 -0.45 -0.08 -0.06 -0.06 -0.03 5.02 5.71 6.12 6.17 6.39 6.39 6.64 6.67
0.4 of the way from C_2 to Y_2: -0.56 -0.52 -0.51 -0.40 -0.09 -0.08 -0.06 -0.02 4.76 5.99 6.19 6.21 6.34 6.41 6.63 6.68
0.6 of the way from C_2 to Y_2: -0.56 -0.52 -0.51 -0.33 -0.10 -0.09 -0.08 -0.01 4.56 6.00 6.22 6.23 6.29 6.64 6.71 6.76
0.8 of the way from C_2 to Y_2: -0.57 -0.52 -0.51 -0.27 -0.11 -0.10 -0.10 0.00 4.44 5.97 6.20 6.21 6.26 6.68 6.75 7.13
0.2 of the way from Y_2 to Γ: -0.57 -0.52 -0.51 -0.24 -0.12 -0.11 -0.10 0.00 4.40 5.96 6.14 6.25 6.25 6.71 6.77 7.28
0.4 of the way from Y_2 to Γ: -0.57 -0.52 -0.51 -0.25 -0.12 -0.11 -0.10 0.00 4.40 5.98 6.11 6.24 6.29 6.70 6.78 7.29
0.6 of the way from Y_2 to Γ: -0.57 -0.53 -0.50 -0.25 -0.12 -0.11 -0.10 0.00 4.40 6.02 6.10 6.22 6.29 6.70 6.78 7.31
0.8 of the way from Y_2 to Γ: -0.57 -0.53 -0.50 -0.25 -0.12 -0.11 -0.10 0.00 4.40 6.05 6.11 6.21 6.26 6.69 6.78 7.33
The density of states per eV and atom, smeared by 0.1 eV, against the energy in eV from the valence top. An orbital's share counts only what lies in the atoms' spheres. Energies with no states are left out. Columns: total, B s, B p, F p, Ag d, Pb s, Pb p.
-8.0: 0.38 0.07 0.00 0.24 0.00 0.00 0.00
-7.8: 0.08 0.01 0.00 0.04 0.00 0.01 0.00
-7.6: 0.23 0.01 0.02 0.13 0.00 0.03 0.00
-7.4: 0.17 0.01 0.01 0.10 0.00 0.02 0.00
-7.2: 0.09 0.00 0.01 0.05 0.00 0.01 0.00
-7.0: 0.15 0.00 0.02 0.10 0.00 0.00 0.00
-6.8: 1.07 0.00 0.15 0.72 0.00 0.00 0.01
-6.6: 1.52 0.00 0.22 1.04 0.01 0.00 0.00
-6.4: 1.54 0.00 0.23 1.08 0.00 0.00 0.00
-6.2: 0.43 0.00 0.06 0.30 0.00 0.00 0.00
-6.0: 0.01 0.00 0.00 0.00 0.00 0.00 0.00
-5.2: 0.10 0.00 0.00 0.06 0.00 0.02 0.00
-5.0: 0.39 0.00 0.01 0.21 0.00 0.07 0.00
-4.8: 0.12 0.00 0.00 0.07 0.00 0.02 0.00
-4.6: 0.45 0.00 0.00 0.33 0.00 0.00 0.00
-4.4: 1.24 0.00 0.01 0.92 0.01 0.00 0.00
-4.2: 1.34 0.00 0.01 1.01 0.01 0.00 0.00
-4.0: 1.08 0.00 0.01 0.83 0.01 0.00 0.00
-3.8: 0.87 0.00 0.01 0.68 0.01 0.01 0.00
-3.6: 0.85 0.00 0.01 0.68 0.01 0.00 0.00
-3.4: 1.22 0.00 0.01 0.99 0.01 0.00 0.00
-3.2: 1.18 0.00 0.01 0.97 0.01 0.01 0.00
-3.0: 0.75 0.00 0.00 0.61 0.01 0.01 0.00
-2.8: 1.34 0.00 0.00 1.11 0.02 0.01 0.00
-2.6: 2.02 0.00 0.00 1.71 0.02 0.01 0.00
-2.4: 1.07 0.00 0.00 0.92 0.00 0.00 0.00
-2.2: 0.10 0.00 0.00 0.08 0.00 0.00 0.00
-2.0: 0.08 0.00 0.00 0.05 0.00 0.02 0.00
-1.8: 0.36 0.00 0.00 0.22 0.00 0.11 0.00
-1.6: 0.15 0.00 0.00 0.09 0.00 0.04 0.00
-1.2: 0.01 0.00 0.00 0.00 0.01 0.00 0.00
-1.0: 0.15 0.00 0.00 0.01 0.12 0.00 0.00
-0.8: 0.23 0.00 0.00 0.02 0.18 0.00 0.00
-0.6: 0.80 0.00 0.00 0.04 0.67 0.00 0.00
-0.4: 0.50 0.00 0.00 0.02 0.42 0.00 0.00
-0.2: 0.50 0.00 0.00 0.05 0.41 0.00 0.00
0.0: 0.71 0.00 0.00 0.07 0.58 0.00 0.00
0.2: 0.04 0.00 0.00 0.00 0.03 0.00 0.00
4.2: 0.01 0.00 0.00 0.00 0.00 0.00 0.00
4.4: 0.07 0.00 0.00 0.01 0.00 0.00 0.00
4.6: 0.12 0.00 0.00 0.01 0.00 0.00 0.00
4.8: 0.03 0.00 0.00 0.00 0.00 0.00 0.00
5.2: 0.07 0.00 0.00 0.01 0.00 0.00 0.00
5.4: 0.08 0.00 0.00 0.01 0.00 0.00 0.00
5.8: 0.02 0.00 0.00 0.00 0.00 0.00 0.01
6.0: 0.28 0.00 0.00 0.02 0.00 0.00 0.11
6.2: 0.51 0.00 0.01 0.05 0.00 0.00 0.21
6.4: 0.42 0.00 0.01 0.04 0.00 0.00 0.16
6.6: 0.40 0.00 0.01 0.04 0.00 0.00 0.16
6.8: 0.27 0.00 0.00 0.03 0.00 0.00 0.11
7.0: 0.01 0.00 0.00 0.00 0.00 0.00 0.00
7.2: 0.03 0.00 0.00 0.00 0.00 0.00 0.00
7.4: 0.04 0.00 0.00 0.00 0.00 0.00 0.00
8.2: 0.01 0.00 0.00 0.00 0.00 0.00 0.00
8.4: 0.04 0.00 0.00 0.00 0.00 0.00 0.00
8.6: 0.14 0.00 0.00 0.01 0.00 0.00 0.01
8.8: 0.17 0.00 0.00 0.01 0.00 0.00 0.01
9.0: 0.12 0.00 0.00 0.01 0.00 0.00 0.01
9.2: 0.06 0.00 0.00 0.01 0.00 0.00 0.00
9.4: 0.14 0.00 0.00 0.01 0.00 0.00 0.00
9.6: 0.12 0.00 0.00 0.01 0.00 0.00 0.00
9.8: 0.03 0.00 0.00 0.00 0.00 0.00 0.00
10.0: 0.02 0.00 0.00 0.00 0.00 0.00 0.00
10.2: 0.20 0.00 0.00 0.02 0.00 0.00 0.00
10.4: 0.28 0.00 0.00 0.03 0.00 0.00 0.01
10.6: 0.15 0.00 0.00 0.01 0.00 0.00 0.01
10.8: 0.15 0.00 0.00 0.01 0.00 0.00 0.01
11.0: 0.13 0.00 0.00 0.01 0.00 0.00 0.00
11.2: 0.17 0.00 0.00 0.02 0.00 0.00 0.01
11.4: 0.22 0.00 0.01 0.02 0.00 0.00 0.01
11.6: 0.41 0.00 0.01 0.04 0.00 0.00 0.01
11.8: 0.33 0.00 0.01 0.04 0.00 0.00 0.01
12.0: 0.18 0.00 0.00 0.02 0.00 0.00 0.00
12.2: 0.19 0.00 0.01 0.02 0.00 0.00 0.00
12.4: 0.24 0.00 0.01 0.03 0.00 0.00 0.00
12.6: 0.24 0.00 0.01 0.03 0.00 0.00 0.00
12.8: 0.28 0.00 0.02 0.03 0.00 0.00 0.00
13.0: 0.40 0.01 0.03 0.04 0.00 0.00 0.00
13.2: 0.51 0.01 0.05 0.05 0.00 0.00 0.01
13.4: 0.53 0.01 0.06 0.06 0.00 0.00 0.01
13.6: 0.42 0.00 0.05 0.05 0.00 0.00 0.00
13.8: 0.52 0.01 0.08 0.07 0.00 0.00 0.01
14.0: 0.51 0.01 0.08 0.07 0.00 0.00 0.01

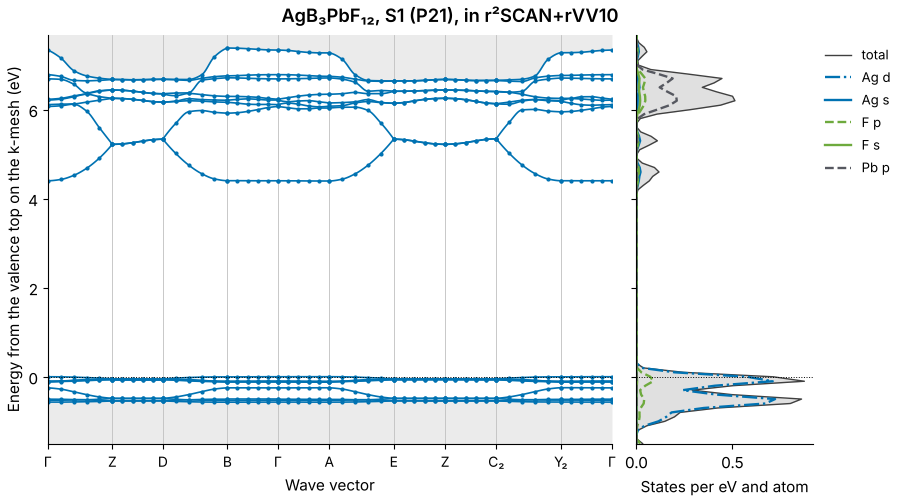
Bands and density of states of S1, in its cell of 34 atoms. The gap is 4.40 eV and direct. The valence top lies at k = (0.00, -0.33, 0.33) in the calculated cell's axes with most weight on Ag d, and the conduction bottom at k = (0.00, -0.33, 0.33) in the calculated cell's axes with most on Ag s. Dots are calculated levels and lines join them in order of energy; only 16 bands round the valence top were kept, and any others lie in the grey areas.

S101, an ordered state, has 34 atoms in the cell that was calculated.
Relaxed:
P-1; a 7.025, b 7.093, c 9.271, α 72.7, β 71.9, γ 78.6
Ag 2i 0.558 0.636 0.634
B 2i 0.590 0.882 0.239
B 2i 0.775 0.370 0.966
B 2i 0.092 0.703 0.526
Pb 2i 0.924 0.906 0.819
F 2i 0.875 0.232 0.638
F 2i 0.848 0.497 0.432
F 2i 0.279 0.654 0.871
F 2i 0.383 0.624 0.092
F 2i 0.877 0.539 0.892
F 2i 0.429 0.038 0.243
F 2i 0.523 0.706 0.345
F 2i 0.336 0.142 0.914
F 2i 0.885 0.752 0.597
F 2i 0.802 0.191 0.423
F 2i 0.082 0.802 0.060
F 2i 0.260 0.065 0.714
Ag has 8 F at 2.47–2.90 Å; B has 4 F at 1.36–1.45 Å; Pb has 10 F at 2.45–2.85 Å.
By those neighbours, the Ag polyhedra share edges with one another and form isolated groups; no two B share an anion; the Pb polyhedra share edges with one another and form isolated groups. All the bonds between cations and anions together form a three-dimensional network.
Volume 12.25 Å³/atom. Energy +10.4 meV/atom above DFT's lowest, where the learned potential had +8.9 above its own lowest of these.
On the final k-mesh, 4×4×3, the largest force is 0.036 eV/Å.
The gap is 4.77 eV, and the smallest direct one 4.78 eV.
The valence top lies at k = (0.250, -0.250, 0.333) in the calculated cell's axes, and is 90% Ag d and 9% F p. Its inverse masses along x, y and z are 0.02, 0.05 and 0.03 per electron mass.
The conduction bottom lies at k = (0.000, 0.000, 0.000) in the calculated cell's axes, and is 51% Ag s, 20% F p, 16% F s and 3% Pb p. Its inverse masses along x, y and z are 0.68, 0.28 and 0.01 per electron mass.
The relaxation and the bands in r²SCAN+rVV10 took 33.2 CPU core-hours.
In our DFT code, on that code's own k-mesh, r²SCAN without rVV10 gives a gap of 4.83 eV and the hybrid with 43.1% exact exchange 9.58 eV. That share is 1/ε∞, with ε∞ = 2.32 from r²SCAN's linear response for S26, since this one's own ε∞ wasn't calculated. Adding the shift gives 9.52 eV.
The r²SCAN and hybrid runs together took 1.7 CPU core-hours.

S11, an ordered state, has 34 atoms in the cell that was calculated.
Relaxed:
P1; a 4.864, b 8.924, c 10.264, α 90.6, β 92.2, γ 90.3
Ag 0.792 0.146 0.785
Ag 0.207 0.893 0.215
B 0.706 0.111 0.144
B 0.686 0.332 0.506
B 0.707 0.615 0.128
B 0.279 0.869 0.859
B 0.292 0.723 0.496
B 0.287 0.357 0.872
Pb 0.202 0.402 0.246
Pb 0.781 0.641 0.757
F 0.444 0.284 0.438
F 0.812 0.659 0.010
F 0.438 0.158 0.175
F 0.709 0.455 0.139
F 0.851 0.410 0.419
F 0.775 0.162 0.024
F 0.530 0.767 0.569
F 0.557 0.414 0.865
F 0.548 0.911 0.830
F 0.115 0.424 0.775
F 0.114 0.648 0.579
F 0.277 0.708 0.860
F 0.092 0.911 0.758
F 0.367 0.622 0.397
F 0.185 0.389 0.994
F 0.201 0.927 0.976
F 0.290 0.203 0.847
F 0.166 0.848 0.442
F 0.896 0.168 0.242
F 0.613 0.432 0.606
F 0.875 0.669 0.231
F 0.710 0.955 0.150
F 0.433 0.659 0.137
F 0.824 0.211 0.559
Ag has 7 F at 2.39–2.79 Å; B has 4 F at 1.37–1.43 Å; Pb has 10 F at 2.49–2.87 Å.
By those neighbours, the Ag polyhedra share corners with one another and form chains; no two B share an anion; the Pb polyhedra share corners with one another and form chains. All the bonds between cations and anions together form a three-dimensional network.
Volume 13.09 Å³/atom. Energy +9.7 meV/atom above DFT's lowest, where the learned potential had +5.4 above its own lowest of these.
On the final k-mesh, 5×3×3, the largest force is 0.031 eV/Å.
The gap is 4.55 eV, and the smallest direct one 4.58 eV.
The valence top lies at k = (0.400, 0.000, 0.333) in the calculated cell's axes, and is 88% Ag d and 11% F p. Its inverse masses along x, y and z are 0.02, 0.00 and 0.02 per electron mass.
The conduction bottom lies at k = (0.000, 0.333, 0.000) in the calculated cell's axes, and is 36% Ag s, 22% Pb p, 18% F s, 18% F p and 3% B s. Its inverse masses along x, y and z are 1.08, 0.65 and 0.52 per electron mass.
The relaxation and the bands in r²SCAN+rVV10 took 1397 s on 60 CPU cores (Intel(R) Xeon(R) Processor).
In our DFT code, on that code's own k-mesh, r²SCAN without rVV10 gives a gap of 4.58 eV and the hybrid with 43.1% exact exchange 9.22 eV. That share is 1/ε∞, with ε∞ = 2.32 from r²SCAN's linear response for S26, since this one's own ε∞ wasn't calculated. Adding the shift gives 9.20 eV.

S13, an ordered state, has 34 atoms in the cell that was calculated.
Its relaxation, from the learned potential's structure, with the volume in Å³/atom, the pressure in GPa, the largest force in eV/Å and the energy in meV/atom above the last step's:
13.043 +0.61 0.324 +2.70
12.784 +1.02 0.330 +1.63
12.506 -0.18 0.376 +0.76
12.586 -0.10 0.190 +0.53
12.671 +0.12 0.186 +0.23
12.642 -0.17 0.120 +0.11
12.555 +0.01 0.084 +0.04
12.590 -0.08 0.063 +0.02
12.589 -0.04 0.038 0.00
Relaxed:
P1; a 4.479, b 9.436, c 10.390, α 83.0, β 87.6, γ 79.2
Ag 0.040 0.992 0.019
Ag 0.039 0.992 0.519
B 0.539 0.093 0.249
B 0.541 0.892 0.789
B 0.326 0.659 0.120
B 0.377 0.303 0.543
B 0.702 0.681 0.495
B 0.753 0.326 0.919
Pb 0.824 0.392 0.272
Pb 0.256 0.593 0.767
F 0.644 0.968 0.680
F 0.634 0.598 0.401
F 0.442 0.385 0.639
F 0.436 0.016 0.358
F 0.868 0.314 0.045
F 0.214 0.670 0.994
F 0.510 0.032 0.137
F 0.570 0.953 0.902
F 0.207 0.782 0.176
F 0.217 0.198 0.595
F 0.862 0.785 0.442
F 0.871 0.203 0.862
F 0.848 0.101 0.263
F 0.232 0.883 0.775
F 0.644 0.632 0.115
F 0.656 0.241 0.485
F 0.424 0.744 0.554
F 0.436 0.353 0.925
F 0.836 0.452 0.844
F 0.868 0.587 0.595
F 0.375 0.239 0.236
F 0.706 0.745 0.803
F 0.211 0.397 0.443
F 0.244 0.533 0.195
Ag has 8 F at 2.41–2.89 Å; B has 4 F at 1.37–1.44 Å; Pb has 10 F at 2.50–2.79 Å.
By those neighbours, the Ag polyhedra share corners and edges with one another and form sheets; no two B share an anion; the Pb polyhedra share edges with one another and form chains. All the bonds between cations and anions together form a three-dimensional network.

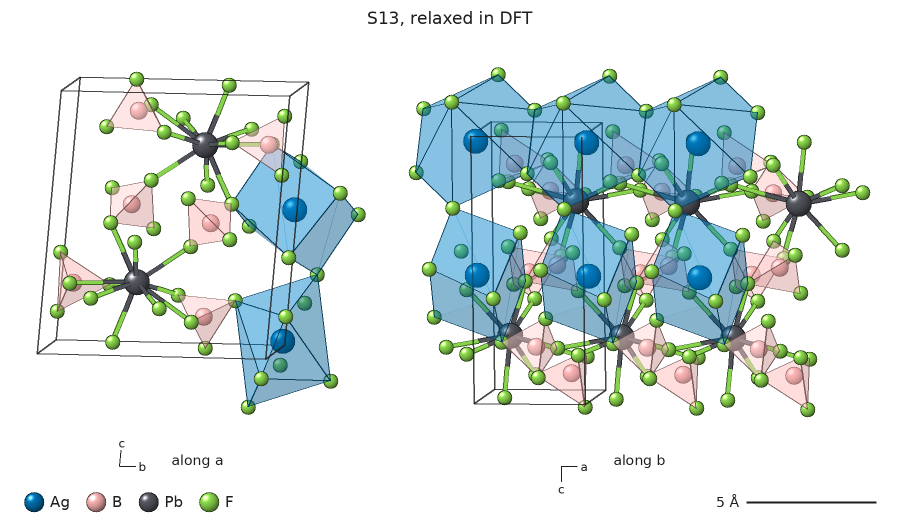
S13, relaxed in DFT, seen along a (left) and along b (right), with its conventional cell outlined. Polyhedra are drawn round Ag and B.

Volume 12.59 Å³/atom. Energy +7.7 meV/atom above DFT's lowest, where the learned potential had +5.4 above its own lowest of these.
On the final k-mesh, 5×3×3, the largest force is 0.036 eV/Å.
The gap is 4.32 eV, and direct.
The valence top lies at k = (0.000, 0.333, 0.000) in the calculated cell's axes, and is 89% Ag d and 10% F p. Its inverse masses along x, y and z are 0.06, 0.00 and 0.02 per electron mass.
The conduction bottom lies at k = (0.000, 0.333, 0.000) in the calculated cell's axes, and is 35% Ag s, 24% Pb p, 19% F s, 15% F p and 3% B s. Its inverse masses along x, y and z are 1.17, 0.76 and 0.90 per electron mass.
The relaxation and the bands in r²SCAN+rVV10 took 1372 s on 60 CPU cores (Intel(R) Xeon(R) Processor).
In our DFT code, on that code's own k-mesh, r²SCAN without rVV10 gives a gap of 4.34 eV and the hybrid with 43.1% exact exchange 8.99 eV. That share is 1/ε∞, with ε∞ = 2.32 from r²SCAN's linear response for S26, since this one's own ε∞ wasn't calculated. Adding the shift gives 8.98 eV.
The density of states per eV and atom, smeared by 0.1 eV, against the energy in eV from the valence top. An orbital's share counts only what lies in the atoms' spheres. Energies with no states are left out. Columns: total, B p, F p, Ag d, Pb s, Pb p.
-8.0: 0.16 0.01 0.09 0.00 0.02 0.00
-7.8: 0.12 0.01 0.07 0.00 0.01 0.00
-7.6: 0.12 0.01 0.07 0.00 0.01 0.00
-7.4: 0.54 0.07 0.36 0.00 0.01 0.00
-7.2: 1.23 0.17 0.83 0.00 0.00 0.00
-7.0: 1.38 0.19 0.95 0.00 0.00 0.00
-6.8: 1.15 0.16 0.80 0.00 0.00 0.00
-6.6: 0.41 0.06 0.29 0.00 0.00 0.00
-6.4: 0.09 0.01 0.06 0.00 0.01 0.00
-6.2: 0.23 0.02 0.13 0.00 0.03 0.00
-6.0: 0.25 0.02 0.14 0.00 0.04 0.00
-5.8: 0.03 0.00 0.02 0.00 0.01 0.00
-5.4: 0.03 0.00 0.03 0.00 0.00 0.00
-5.2: 0.31 0.00 0.23 0.00 0.00 0.00
-5.0: 0.80 0.00 0.59 0.00 0.00 0.01
-4.8: 1.04 0.01 0.78 0.01 0.00 0.01
-4.6: 1.21 0.01 0.93 0.01 0.00 0.00
-4.4: 1.16 0.01 0.91 0.01 0.00 0.00
-4.2: 0.95 0.01 0.76 0.01 0.00 0.00
-4.0: 0.92 0.01 0.75 0.01 0.00 0.00
-3.8: 1.20 0.01 0.99 0.01 0.00 0.00
-3.6: 1.01 0.00 0.83 0.01 0.01 0.00
-3.4: 1.15 0.00 0.95 0.01 0.01 0.00
-3.2: 1.46 0.00 1.23 0.01 0.01 0.00
-3.0: 1.49 0.00 1.27 0.01 0.01 0.00
-2.8: 0.73 0.00 0.63 0.00 0.01 0.00
-2.6: 0.27 0.00 0.18 0.00 0.06 0.00
-2.4: 0.34 0.00 0.21 0.00 0.10 0.00
-2.2: 0.03 0.00 0.02 0.00 0.01 0.00
-1.0: 0.03 0.00 0.00 0.03 0.00 0.00
-0.8: 0.64 0.00 0.02 0.54 0.00 0.00
-0.6: 0.93 0.00 0.03 0.79 0.00 0.00
-0.4: 0.56 0.00 0.03 0.47 0.00 0.00
-0.2: 0.47 0.00 0.04 0.39 0.00 0.00
0.0: 0.30 0.00 0.03 0.24 0.00 0.00
0.2: 0.02 0.00 0.00 0.02 0.00 0.00
4.2: 0.01 0.00 0.00 0.00 0.00 0.00
4.4: 0.03 0.00 0.00 0.00 0.00 0.00
4.6: 0.06 0.00 0.00 0.00 0.00 0.01
4.8: 0.12 0.00 0.01 0.00 0.00 0.02
5.0: 0.22 0.00 0.02 0.00 0.00 0.07
5.2: 0.23 0.00 0.02 0.00 0.00 0.08
5.4: 0.28 0.00 0.03 0.00 0.00 0.09
5.6: 0.40 0.00 0.04 0.00 0.00 0.15
5.8: 0.29 0.00 0.03 0.00 0.00 0.11
6.0: 0.40 0.01 0.04 0.00 0.00 0.15
6.2: 0.29 0.00 0.03 0.00 0.00 0.12
6.4: 0.03 0.00 0.00 0.00 0.00 0.01
8.0: 0.01 0.00 0.00 0.00 0.00 0.00
8.2: 0.03 0.00 0.00 0.00 0.00 0.00
8.4: 0.07 0.00 0.01 0.00 0.00 0.00
8.6: 0.18 0.00 0.01 0.00 0.00 0.00
8.8: 0.13 0.00 0.01 0.00 0.00 0.00
9.0: 0.12 0.00 0.01 0.00 0.00 0.00
9.2: 0.14 0.00 0.01 0.00 0.00 0.00
9.4: 0.21 0.00 0.02 0.00 0.00 0.01
9.6: 0.18 0.00 0.02 0.00 0.00 0.00
9.8: 0.10 0.00 0.01 0.00 0.00 0.00
10.0: 0.14 0.00 0.01 0.00 0.00 0.00
10.2: 0.20 0.00 0.02 0.00 0.00 0.00
10.4: 0.22 0.00 0.02 0.00 0.00 0.00
10.6: 0.20 0.00 0.02 0.00 0.00 0.01
10.8: 0.25 0.01 0.03 0.00 0.00 0.01
11.0: 0.24 0.01 0.03 0.00 0.00 0.01
11.2: 0.23 0.01 0.03 0.00 0.00 0.00
11.4: 0.23 0.01 0.03 0.00 0.00 0.00
11.6: 0.33 0.01 0.03 0.00 0.00 0.00
11.8: 0.28 0.02 0.03 0.00 0.00 0.00
12.0: 0.29 0.02 0.03 0.00 0.00 0.00
12.2: 0.33 0.03 0.04 0.00 0.00 0.00
12.4: 0.41 0.05 0.05 0.00 0.00 0.00
12.6: 0.40 0.05 0.05 0.00 0.00 0.00
12.8: 0.43 0.06 0.05 0.00 0.00 0.01
13.0: 0.44 0.07 0.05 0.00 0.00 0.00
13.2: 0.49 0.08 0.06 0.00 0.00 0.01
13.4: 0.51 0.09 0.07 0.00 0.00 0.01
13.6: 0.44 0.08 0.06 0.00 0.00 0.00
13.8: 0.48 0.09 0.07 0.00 0.00 0.00
14.0: 0.51 0.10 0.07 0.00 0.00 0.00

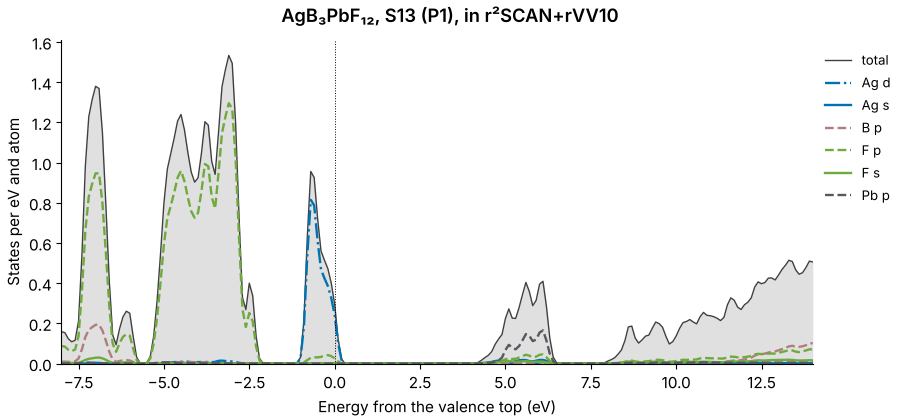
Density of states of S13, smeared by 0.1 eV. The gap on the k-mesh is 4.32 eV. The valence top has most weight on Ag d, and the conduction bottom on Ag s. No bands along a path were calculated for this cell of 34 atoms.

S135, an ordered state, assigned to no polymorph, has 34 atoms in the cell that was calculated.
Its relaxation, from the learned potential's structure, with the volume in Å³/atom, the pressure in GPa, the largest force in eV/Å and the energy in meV/atom above the last step's:
13.379 +0.69 0.333 +14.69
13.113 +0.96 0.331 +13.40
12.907 +0.40 0.189 +11.86
12.768 +0.10 0.146 +11.15
12.697 -0.04 0.372 +11.28
12.751 -0.14 0.124 +10.69
12.705 -0.40 0.257 +10.60
12.640 -0.17 0.168 +10.48
12.600 +0.29 0.295 +10.66
12.663 +0.07 0.115 +10.24
12.602 -0.34 0.466 +10.38
12.583 +0.12 0.105 +9.98
12.530 -0.08 0.218 +9.80
12.495 -0.17 0.345 +9.65
12.531 -0.25 0.265 +9.09
12.534 -0.25 0.273 +8.57
12.588 +0.01 0.383 +7.94
12.614 -0.09 0.302 +7.65
12.726 +0.07 0.424 +7.62
12.661 +0.27 0.302 +6.88
12.691 +0.18 0.370 +6.28
12.668 -0.16 0.470 +5.70
12.604 -0.05 0.411 +4.90
12.574 -0.40 0.548 +4.67
12.572 +0.03 0.398 +4.03
12.652 -0.63 0.731 +3.67
12.734 -0.04 0.412 +3.66
12.679 -0.26 0.368 +2.07
12.638 -0.12 0.215 +1.81
12.646 -0.26 0.399 +1.76
12.677 -0.18 0.325 +0.99
12.666 -0.55 0.517 +1.12
12.634 +0.34 0.411 +1.35
12.597 -0.28 0.300 +0.56
12.634 -0.08 0.257 +0.58
12.631 -0.01 0.125 +0.29
12.613 -0.12 0.249 +0.22
12.609 -0.16 0.145 +0.17
12.607 -0.06 0.102 +0.10
12.602 -0.04 0.062 +0.04
12.576 -0.03 0.091 -0.01
12.576 -0.07 0.090 +0.06
12.830 -0.65 0.109 +0.48
12.600 -0.03 0.018 0.00
Relaxed:
P1; a 6.139, b 8.885, c 9.004, α 119.3, β 90.0, γ 90.0
Ag 0.486 0.954 0.012
Ag 0.982 0.032 0.994
B 0.242 0.606 0.714
B 0.227 0.096 0.396
B 0.240 0.285 0.903
B 0.742 0.380 0.294
B 0.728 0.891 0.609
B 0.740 0.700 0.103
Pb 0.236 0.657 0.335
Pb 0.735 0.329 0.672
F 0.700 0.986 0.789
F 0.793 0.784 0.008
F 0.718 0.199 0.216
F 0.736 0.522 0.993
F 0.731 0.007 0.545
F 0.744 0.451 0.470
F 0.202 0.002 0.216
F 0.396 0.243 0.777
F 0.216 0.788 0.794
F 0.292 0.199 0.996
F 0.231 0.980 0.459
F 0.243 0.537 0.538
F 0.050 0.207 0.463
F 0.034 0.228 0.829
F 0.072 0.536 0.762
F 0.238 0.463 0.014
F 0.421 0.190 0.436
F 0.443 0.574 0.769
F 0.922 0.799 0.571
F 0.897 0.742 0.229
F 0.942 0.413 0.238
F 0.535 0.758 0.177
F 0.551 0.779 0.541
F 0.570 0.448 0.244
Ag has 7 F at 2.40–2.81 Å; B has 4 F at 1.39–1.42 Å; Pb has 9 F at 2.51–2.73 Å.
By those neighbours, the Ag polyhedra share faces with one another and form chains; no two B share an anion; no two Pb share an anion. All the bonds between cations and anions together form a three-dimensional network.

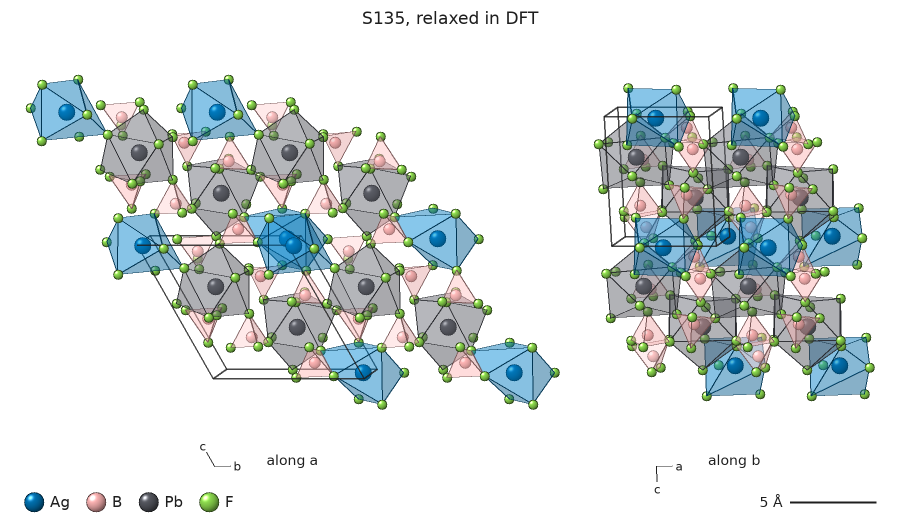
S135, relaxed in DFT, seen along a (left) and along b (right), with its conventional cell outlined. Polyhedra are drawn round Ag, B and Pb.

Volume 12.60 Å³/atom. Energy +2.0 meV/atom above DFT's lowest, where the learned potential had +10.3 above its own lowest of these.
On the final k-mesh, 4×3×3, the largest force is 0.021 eV/Å.
The gap is 4.40 eV, and direct.
The valence top lies at k = (0.000, -0.333, 0.333) in the calculated cell's axes, and is 88% Ag d and 12% F p. Its inverse masses along x, y and z are 0.07, 0.01 and 0.02 per electron mass.
The conduction bottom lies at k = (0.000, -0.333, 0.333) in the calculated cell's axes, and is 46% Ag s, 28% F p, 15% F s and 4% Pb p. Its inverse masses along x, y and z are 0.95, 0.03 and 0.04 per electron mass.
The relaxation and the bands in r²SCAN+rVV10 took 75.7 CPU core-hours.
In our DFT code, on that code's own k-mesh, r²SCAN without rVV10 gives a gap of 4.45 eV and the hybrid with 43.1% exact exchange 9.27 eV. That share is 1/ε∞, with ε∞ = 2.32 from r²SCAN's linear response for S26, since this one's own ε∞ wasn't calculated. Adding the shift gives 9.21 eV.
The r²SCAN and hybrid runs together took 1.45 CPU core-hours.
The bands nearest the valence top, in eV from it:
Γ: -0.57 -0.52 -0.50 -0.25 -0.12 -0.11 -0.09 0.00 4.40 6.07 6.11 6.21 6.22 6.68 6.77 7.34
X: -0.55 -0.54 -0.48 -0.48 -0.07 -0.06 -0.05 -0.05 5.19 5.25 6.25 6.27 6.42 6.43 6.67 6.67
Y: -0.57 -0.53 -0.50 -0.25 -0.12 -0.11 -0.10 0.00 4.40 5.92 6.17 6.20 6.29 6.70 6.74 7.38
Z: -0.57 -0.52 -0.51 -0.24 -0.12 -0.11 -0.10 0.00 4.40 5.94 6.19 6.20 6.25 6.70 6.75 7.29
R_2: -0.55 -0.54 -0.48 -0.48 -0.07 -0.06 -0.05 -0.05 5.31 5.37 6.14 6.15 6.40 6.41 6.63 6.63
T_2: -0.57 -0.52 -0.51 -0.25 -0.12 -0.11 -0.10 0.00 4.40 6.02 6.08 6.15 6.33 6.70 6.74 7.26
U_2: -0.55 -0.54 -0.48 -0.48 -0.07 -0.06 -0.05 -0.05 5.31 5.38 6.13 6.14 6.38 6.39 6.65 6.65
V_2: -0.55 -0.54 -0.48 -0.48 -0.07 -0.06 -0.05 -0.05 5.30 5.37 6.17 6.18 6.34 6.35 6.66 6.67
0.2 of the way from Γ to X: -0.57 -0.52 -0.51 -0.28 -0.11 -0.10 -0.09 0.00 4.43 6.09 6.12 6.22 6.24 6.67 6.73 7.16
0.4 of the way from Γ to X: -0.56 -0.52 -0.51 -0.33 -0.10 -0.09 -0.07 -0.01 4.52 6.12 6.14 6.28 6.29 6.57 6.65 6.87
0.6 of the way from Γ to X: -0.56 -0.52 -0.51 -0.40 -0.08 -0.08 -0.06 -0.02 4.68 5.97 6.17 6.34 6.35 6.37 6.63 6.75
0.8 of the way from Γ to X: -0.55 -0.53 -0.50 -0.45 -0.07 -0.07 -0.05 -0.03 4.91 5.59 6.21 6.30 6.40 6.41 6.64 6.70
0.2 of the way from Y to Γ: -0.57 -0.53 -0.50 -0.25 -0.12 -0.11 -0.10 0.00 4.40 5.93 6.14 6.22 6.29 6.70 6.75 7.37
0.4 of the way from Y to Γ: -0.57 -0.53 -0.50 -0.25 -0.12 -0.11 -0.10 0.00 4.40 5.96 6.12 6.24 6.28 6.69 6.76 7.36
0.6 of the way from Y to Γ: -0.57 -0.52 -0.50 -0.25 -0.12 -0.11 -0.09 0.00 4.40 6.00 6.11 6.23 6.26 6.68 6.77 7.35
0.8 of the way from Y to Γ: -0.57 -0.52 -0.50 -0.25 -0.12 -0.11 -0.09 0.00 4.40 6.05 6.11 6.21 6.24 6.68 6.77 7.34
0.2 of the way from Γ to Z: -0.57 -0.52 -0.50 -0.25 -0.12 -0.11 -0.09 0.00 4.40 6.05 6.11 6.20 6.25 6.68 6.77 7.33
0.4 of the way from Γ to Z: -0.57 -0.52 -0.50 -0.25 -0.12 -0.11 -0.10 0.00 4.40 6.01 6.10 6.21 6.28 6.68 6.77 7.31
0.6 of the way from Γ to Z: -0.57 -0.52 -0.51 -0.24 -0.12 -0.11 -0.10 0.00 4.40 5.98 6.11 6.23 6.28 6.69 6.76 7.30
0.8 of the way from Γ to Z: -0.57 -0.52 -0.51 -0.24 -0.12 -0.11 -0.10 0.00 4.40 5.95 6.14 6.24 6.25 6.69 6.76 7.29
0.2 of the way from R_2 to Γ: -0.55 -0.53 -0.50 -0.45 -0.07 -0.07 -0.05 -0.03 5.00 5.69 6.16 6.19 6.36 6.42 6.62 6.64
0.4 of the way from R_2 to Γ: -0.56 -0.52 -0.51 -0.40 -0.08 -0.08 -0.06 -0.02 4.72 5.97 6.21 6.26 6.34 6.40 6.61 6.69
0.6 of the way from R_2 to Γ: -0.56 -0.52 -0.51 -0.33 -0.10 -0.09 -0.07 -0.01 4.53 6.05 6.21 6.22 6.34 6.58 6.64 6.85
0.8 of the way from R_2 to Γ: -0.57 -0.52 -0.51 -0.28 -0.11 -0.10 -0.09 0.00 4.43 6.05 6.16 6.19 6.27 6.67 6.73 7.16
0.2 of the way from Γ to T_2: -0.57 -0.52 -0.50 -0.25 -0.12 -0.11 -0.09 0.00 4.40 6.04 6.15 6.17 6.26 6.68 6.77 7.33
0.4 of the way from Γ to T_2: -0.57 -0.52 -0.51 -0.25 -0.12 -0.11 -0.10 0.00 4.40 6.01 6.12 6.20 6.29 6.68 6.76 7.30
0.6 of the way from Γ to T_2: -0.57 -0.52 -0.51 -0.25 -0.12 -0.11 -0.10 0.00 4.40 6.01 6.08 6.21 6.31 6.69 6.75 7.27
0.8 of the way from Γ to T_2: -0.57 -0.52 -0.51 -0.25 -0.12 -0.11 -0.10 0.00 4.40 6.03 6.07 6.18 6.33 6.70 6.74 7.26
0.2 of the way from U_2 to Γ: -0.55 -0.53 -0.50 -0.45 -0.07 -0.07 -0.05 -0.03 5.01 5.70 6.13 6.20 6.36 6.39 6.63 6.66
0.4 of the way from U_2 to Γ: -0.56 -0.52 -0.51 -0.40 -0.09 -0.08 -0.06 -0.02 4.73 5.99 6.15 6.28 6.33 6.41 6.62 6.70
0.6 of the way from U_2 to Γ: -0.56 -0.52 -0.51 -0.33 -0.10 -0.09 -0.07 -0.01 4.54 6.06 6.16 6.25 6.34 6.59 6.64 6.84
0.8 of the way from U_2 to Γ: -0.57 -0.52 -0.51 -0.28 -0.11 -0.10 -0.09 0.00 4.43 6.07 6.13 6.21 6.27 6.67 6.74 7.16
0.2 of the way from Γ to V_2: -0.57 -0.52 -0.51 -0.28 -0.11 -0.10 -0.09 0.00 4.43 6.06 6.12 6.23 6.26 6.67 6.73 7.16
0.4 of the way from Γ to V_2: -0.56 -0.52 -0.51 -0.33 -0.10 -0.09 -0.07 -0.01 4.54 6.06 6.15 6.28 6.32 6.60 6.64 6.85
0.6 of the way from Γ to V_2: -0.56 -0.52 -0.51 -0.40 -0.09 -0.08 -0.06 -0.02 4.73 5.97 6.17 6.28 6.36 6.38 6.62 6.70
0.8 of the way from Γ to V_2: -0.55 -0.53 -0.50 -0.45 -0.07 -0.07 -0.05 -0.03 5.00 5.68 6.18 6.22 6.31 6.37 6.65 6.67
The density of states per eV and atom, smeared by 0.1 eV, against the energy in eV from the valence top. An orbital's share counts only what lies in the atoms' spheres. Energies with no states are left out. Columns: total, B s, B p, F p, Ag d, Pb s, Pb p.
-8.0: 0.39 0.08 0.00 0.24 0.00 0.00 0.00
-7.8: 0.08 0.01 0.00 0.04 0.00 0.01 0.00
-7.6: 0.23 0.01 0.02 0.13 0.00 0.03 0.00
-7.4: 0.17 0.01 0.01 0.10 0.00 0.02 0.00
-7.2: 0.09 0.00 0.01 0.06 0.00 0.01 0.00
-7.0: 0.14 0.00 0.02 0.10 0.00 0.00 0.00
-6.8: 1.05 0.00 0.15 0.71 0.00 0.00 0.01
-6.6: 1.52 0.00 0.21 1.04 0.01 0.00 0.01
-6.4: 1.55 0.00 0.23 1.08 0.00 0.00 0.00
-6.2: 0.45 0.00 0.07 0.32 0.00 0.00 0.00
-6.0: 0.01 0.00 0.00 0.00 0.00 0.00 0.00
-5.2: 0.09 0.00 0.00 0.05 0.00 0.01 0.00
-5.0: 0.39 0.00 0.01 0.21 0.00 0.07 0.00
-4.8: 0.12 0.00 0.00 0.07 0.00 0.02 0.00
-4.6: 0.44 0.00 0.00 0.32 0.00 0.00 0.00
-4.4: 1.22 0.00 0.01 0.91 0.01 0.00 0.00
-4.2: 1.35 0.00 0.01 1.02 0.01 0.00 0.00
-4.0: 1.09 0.00 0.01 0.83 0.01 0.00 0.00
-3.8: 0.88 0.00 0.01 0.69 0.01 0.01 0.00
-3.6: 0.85 0.00 0.01 0.67 0.01 0.00 0.00
-3.4: 1.21 0.00 0.01 0.99 0.01 0.00 0.00
-3.2: 1.19 0.00 0.01 0.98 0.01 0.01 0.00
-3.0: 0.75 0.00 0.00 0.61 0.01 0.01 0.00
-2.8: 1.32 0.00 0.00 1.09 0.02 0.01 0.00
-2.6: 2.02 0.00 0.00 1.71 0.02 0.01 0.00
-2.4: 1.10 0.00 0.00 0.94 0.00 0.00 0.00
-2.2: 0.10 0.00 0.00 0.09 0.00 0.00 0.00
-2.0: 0.08 0.00 0.00 0.05 0.00 0.02 0.00
-1.8: 0.36 0.00 0.00 0.22 0.00 0.11 0.00
-1.6: 0.14 0.00 0.00 0.09 0.00 0.04 0.00
-1.2: 0.01 0.00 0.00 0.00 0.01 0.00 0.00
-1.0: 0.15 0.00 0.00 0.01 0.12 0.00 0.00
-0.8: 0.22 0.00 0.00 0.02 0.18 0.00 0.00
-0.6: 0.79 0.00 0.00 0.04 0.67 0.00 0.00
-0.4: 0.50 0.00 0.00 0.02 0.42 0.00 0.00
-0.2: 0.50 0.00 0.00 0.05 0.40 0.00 0.00
0.0: 0.72 0.00 0.00 0.07 0.58 0.00 0.00
0.2: 0.04 0.00 0.00 0.00 0.03 0.00 0.00
4.2: 0.01 0.00 0.00 0.00 0.00 0.00 0.00
4.4: 0.07 0.00 0.00 0.01 0.00 0.00 0.00
4.6: 0.12 0.00 0.00 0.01 0.00 0.00 0.00
4.8: 0.03 0.00 0.00 0.00 0.00 0.00 0.00
5.2: 0.06 0.00 0.00 0.01 0.00 0.00 0.00
5.4: 0.08 0.00 0.00 0.01 0.00 0.00 0.00
5.8: 0.02 0.00 0.00 0.00 0.00 0.00 0.01
6.0: 0.28 0.00 0.00 0.02 0.00 0.00 0.11
6.2: 0.53 0.00 0.01 0.05 0.00 0.00 0.22
6.4: 0.41 0.00 0.01 0.04 0.00 0.00 0.16
6.6: 0.42 0.00 0.01 0.04 0.00 0.00 0.16
6.8: 0.24 0.00 0.00 0.03 0.00 0.00 0.10
7.0: 0.01 0.00 0.00 0.00 0.00 0.00 0.00
7.2: 0.03 0.00 0.00 0.00 0.00 0.00 0.00
7.4: 0.04 0.00 0.00 0.00 0.00 0.00 0.00
8.2: 0.01 0.00 0.00 0.00 0.00 0.00 0.00
8.4: 0.04 0.00 0.00 0.00 0.00 0.00 0.00
8.6: 0.14 0.00 0.00 0.01 0.00 0.00 0.01
8.8: 0.18 0.00 0.00 0.01 0.00 0.00 0.01
9.0: 0.11 0.00 0.00 0.01 0.00 0.00 0.00
9.2: 0.07 0.00 0.00 0.01 0.00 0.00 0.00
9.4: 0.14 0.00 0.00 0.01 0.00 0.00 0.00
9.6: 0.12 0.00 0.00 0.01 0.00 0.00 0.00
9.8: 0.03 0.00 0.00 0.00 0.00 0.00 0.00
10.0: 0.02 0.00 0.00 0.00 0.00 0.00 0.00
10.2: 0.20 0.00 0.00 0.02 0.00 0.00 0.00
10.4: 0.27 0.00 0.00 0.03 0.00 0.00 0.00
10.6: 0.16 0.00 0.00 0.01 0.00 0.00 0.01
10.8: 0.15 0.00 0.00 0.01 0.00 0.00 0.01
11.0: 0.13 0.00 0.00 0.01 0.00 0.00 0.00
11.2: 0.17 0.00 0.00 0.02 0.00 0.00 0.01
11.4: 0.22 0.00 0.01 0.02 0.00 0.00 0.01
11.6: 0.41 0.00 0.01 0.04 0.00 0.00 0.01
11.8: 0.33 0.00 0.01 0.04 0.00 0.00 0.01
12.0: 0.18 0.00 0.00 0.02 0.00 0.00 0.00
12.2: 0.19 0.00 0.01 0.02 0.00 0.00 0.00
12.4: 0.24 0.00 0.01 0.03 0.00 0.00 0.00
12.6: 0.24 0.00 0.01 0.03 0.00 0.00 0.00
12.8: 0.28 0.00 0.02 0.03 0.00 0.00 0.00
13.0: 0.40 0.01 0.03 0.04 0.00 0.00 0.00
13.2: 0.51 0.01 0.05 0.05 0.00 0.00 0.01
13.4: 0.53 0.01 0.06 0.06 0.00 0.00 0.01
13.6: 0.42 0.00 0.05 0.05 0.00 0.00 0.00
13.8: 0.52 0.01 0.07 0.07 0.00 0.00 0.01
14.0: 0.51 0.01 0.08 0.07 0.00 0.00 0.01

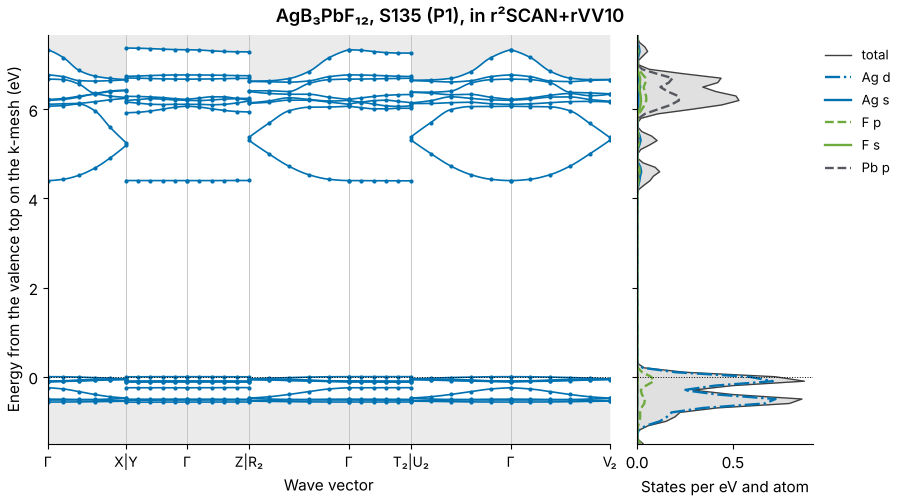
Bands and density of states of S135, in its cell of 34 atoms. The gap is 4.40 eV and direct. The valence top lies at k = (0.00, -0.33, 0.33) in the calculated cell's axes with most weight on Ag d, and the conduction bottom at k = (0.00, -0.33, 0.33) in the calculated cell's axes with most on Ag s. Dots are calculated levels and lines join them in order of energy; only 16 bands round the valence top were kept, and any others lie in the grey areas.

S14, an ordered state, has 34 atoms in the cell that was calculated.
Its relaxation, from the learned potential's structure, with the volume in Å³/atom, the pressure in GPa, the largest force in eV/Å and the energy in meV/atom above the last step's:
12.232 +0.66 0.325 +1.89
11.989 +1.33 0.327 +1.21
11.954 -0.26 0.182 +0.50
11.991 -0.39 0.164 +0.50
11.988 +0.10 0.055 +0.19
11.970 +0.07 0.070 +0.12
11.961 -0.06 0.028 0.00
Relaxed:
P21; a 6.712, b 8.991, c 6.812, α 90.0, β 98.4, γ 90.0
Ag 2a 0.472 0.849 0.162
B 2a 0.720 0.172 0.235
B 2a 0.984 0.823 0.166
B 2a 0.679 0.562 0.437
Pb 2a 0.825 0.933 0.714
F 2a 0.812 0.769 0.041
F 2a 0.638 0.435 0.540
F 2a 0.930 0.868 0.346
F 2a 0.858 0.544 0.355
F 2a 0.679 0.061 0.089
F 2a 0.418 0.788 0.813
F 2a 0.699 0.112 0.420
F 2a 0.306 0.186 0.439
F 2a 0.937 0.442 0.933
F 2a 0.479 0.086 0.722
F 2a 0.084 0.725 0.761
F 2a 0.134 0.712 0.196
Ag has 7 F at 2.39–2.86 Å; B has 4 F at 1.39–1.41 Å; Pb has 9 F at 2.46–2.77 Å.
By those neighbours, no two Ag share an anion; no two B share an anion; no two Pb share an anion. All the bonds between cations and anions together form a three-dimensional network.

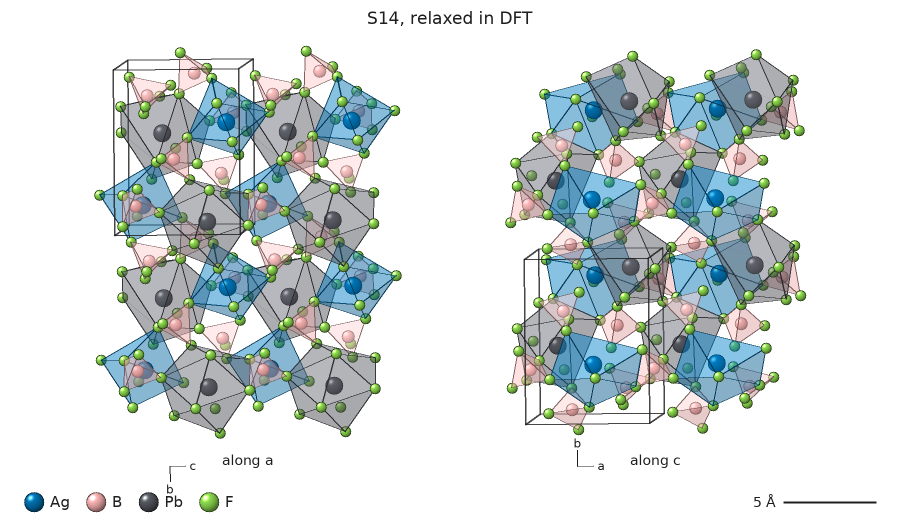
S14, relaxed in DFT, seen along a (left) and along c (right), with its conventional cell outlined. Polyhedra are drawn round Ag, B and Pb.

Volume 11.96 Å³/atom. Energy +2.9 meV/atom above DFT's lowest, where the learned potential had +5.5 above its own lowest of these.
On the final k-mesh, 4×4×3, the largest force is 0.027 eV/Å.
The gap is 4.68 eV, and direct.
The valence top lies at k = (0.000, 0.500, 0.000) in the calculated cell's axes, and is 85% Ag d and 14% F p. Its inverse masses along x, y and z are 0.05, 0.13 and 0.16 per electron mass.
The conduction bottom lies at k = (0.000, 0.500, 0.000) in the calculated cell's axes, and is 39% Pb p, 22% Ag s, 22% F p and 12% F s. Its inverse masses along x, y and z are 0.55, 0.06 and 0.27 per electron mass.
The relaxation and the bands in r²SCAN+rVV10 took 727 s on 60 CPU cores (AMD EPYC).
In our DFT code, on that code's own k-mesh, r²SCAN without rVV10 gives a gap of 4.77 eV and the hybrid with 43.1% exact exchange 9.41 eV. That share is 1/ε∞, with ε∞ = 2.32 from r²SCAN's linear response for S26, since this one's own ε∞ wasn't calculated. Adding the shift gives 9.33 eV.
The density of states per eV and atom, smeared by 0.1 eV, against the energy in eV from the valence top. An orbital's share counts only what lies in the atoms' spheres. Energies with no states are left out. Columns: total, B p, F p, Ag d, Pb s, Pb p.
-8.0: 0.18 0.01 0.10 0.00 0.02 0.00
-7.8: 0.08 0.01 0.04 0.00 0.01 0.00
-7.6: 0.15 0.01 0.09 0.00 0.01 0.00
-7.4: 0.12 0.01 0.08 0.00 0.01 0.00
-7.2: 0.53 0.07 0.36 0.00 0.00 0.00
-7.0: 1.05 0.15 0.71 0.00 0.00 0.00
-6.8: 1.29 0.18 0.88 0.00 0.00 0.00
-6.6: 1.16 0.17 0.81 0.00 0.00 0.00
-6.4: 0.62 0.09 0.44 0.00 0.00 0.00
-6.2: 0.02 0.00 0.02 0.00 0.00 0.00
-6.0: 0.01 0.00 0.00 0.00 0.00 0.00
-5.8: 0.14 0.01 0.07 0.00 0.02 0.00
-5.6: 0.30 0.01 0.16 0.00 0.05 0.00
-5.4: 0.13 0.01 0.07 0.00 0.02 0.00
-5.2: 0.02 0.00 0.01 0.00 0.00 0.00
-5.0: 0.20 0.00 0.14 0.00 0.00 0.00
-4.8: 0.82 0.00 0.60 0.00 0.00 0.01
-4.6: 1.16 0.01 0.87 0.01 0.00 0.00
-4.4: 1.23 0.01 0.94 0.01 0.00 0.00
-4.2: 1.18 0.01 0.92 0.01 0.01 0.00
-4.0: 0.79 0.01 0.62 0.01 0.00 0.00
-3.8: 0.75 0.00 0.59 0.01 0.01 0.00
-3.6: 0.91 0.00 0.74 0.01 0.00 0.00
-3.4: 0.86 0.00 0.71 0.01 0.01 0.00
-3.2: 1.25 0.00 1.03 0.01 0.02 0.00
-3.0: 1.71 0.00 1.43 0.02 0.02 0.00
-2.8: 1.70 0.00 1.44 0.01 0.01 0.00
-2.6: 0.99 0.00 0.83 0.01 0.02 0.00
-2.4: 0.43 0.00 0.29 0.00 0.09 0.00
-2.2: 0.14 0.00 0.09 0.00 0.04 0.00
-0.8: 0.28 0.00 0.01 0.24 0.00 0.00
-0.6: 1.19 0.00 0.05 1.00 0.00 0.00
-0.4: 0.83 0.00 0.06 0.69 0.00 0.00
-0.2: 0.24 0.00 0.02 0.20 0.00 0.00
0.0: 0.38 0.00 0.04 0.30 0.00 0.00
0.2: 0.02 0.00 0.00 0.01 0.00 0.00
4.6: 0.03 0.00 0.00 0.00 0.00 0.00
4.8: 0.19 0.00 0.02 0.00 0.00 0.03
5.0: 0.18 0.00 0.02 0.00 0.00 0.03
5.2: 0.14 0.00 0.02 0.00 0.00 0.03
5.4: 0.14 0.00 0.01 0.00 0.00 0.05
5.6: 0.36 0.01 0.03 0.00 0.00 0.15
5.8: 0.29 0.00 0.03 0.00 0.00 0.11
6.0: 0.36 0.01 0.03 0.00 0.00 0.13
6.2: 0.17 0.00 0.02 0.00 0.00 0.06
6.4: 0.42 0.01 0.04 0.00 0.00 0.18
6.6: 0.08 0.00 0.01 0.00 0.00 0.03
8.4: 0.01 0.00 0.00 0.00 0.00 0.00
8.6: 0.08 0.00 0.01 0.00 0.00 0.00
8.8: 0.18 0.00 0.02 0.00 0.00 0.01
9.0: 0.12 0.00 0.01 0.00 0.00 0.00
9.2: 0.15 0.00 0.01 0.00 0.00 0.00
9.4: 0.13 0.00 0.01 0.00 0.00 0.00
9.6: 0.16 0.00 0.01 0.00 0.00 0.01
9.8: 0.09 0.00 0.01 0.00 0.00 0.00
10.0: 0.16 0.00 0.01 0.00 0.00 0.00
10.2: 0.11 0.00 0.01 0.00 0.00 0.00
10.4: 0.16 0.00 0.02 0.00 0.00 0.00
10.6: 0.25 0.01 0.03 0.00 0.00 0.01
10.8: 0.13 0.00 0.01 0.00 0.00 0.00
11.0: 0.03 0.00 0.00 0.00 0.00 0.00
11.2: 0.06 0.00 0.01 0.00 0.00 0.00
11.4: 0.17 0.00 0.02 0.00 0.00 0.00
11.6: 0.28 0.01 0.03 0.00 0.00 0.01
11.8: 0.20 0.01 0.02 0.00 0.00 0.00
12.0: 0.23 0.01 0.03 0.00 0.00 0.00
12.2: 0.25 0.02 0.03 0.00 0.00 0.00
12.4: 0.33 0.03 0.03 0.00 0.00 0.00
12.6: 0.34 0.03 0.04 0.00 0.00 0.00
12.8: 0.35 0.04 0.04 0.00 0.00 0.00
13.0: 0.42 0.05 0.05 0.00 0.00 0.00
13.2: 0.46 0.07 0.06 0.00 0.00 0.00
13.4: 0.51 0.08 0.07 0.00 0.00 0.00
13.6: 0.53 0.09 0.07 0.00 0.00 0.00
13.8: 0.50 0.09 0.07 0.00 0.00 0.00
14.0: 0.60 0.12 0.09 0.00 0.00 0.00

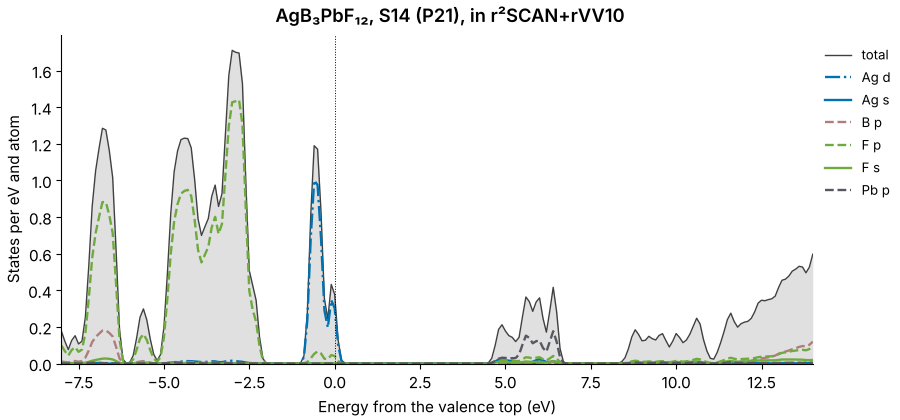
Density of states of S14, smeared by 0.1 eV. The gap on the k-mesh is 4.68 eV. The valence top has most weight on Ag d, and the conduction bottom on Pb p. No bands along a path were calculated for this cell of 34 atoms.

S16, an ordered state, has 34 atoms in the cell that was calculated.
Its relaxation, from the learned potential's structure, with the volume in Å³/atom, the pressure in GPa, the largest force in eV/Å and the energy in meV/atom above the last step's:
13.046 +0.60 0.323 +2.65
12.787 +1.05 0.327 +1.62
12.510 -0.34 0.411 +0.86
12.595 -0.15 0.136 +0.48
12.666 +0.13 0.149 +0.21
12.633 -0.07 0.108 +0.09
12.593 -0.07 0.043 +0.02
12.585 -0.05 0.024 0.00
Relaxed:
P1; a 4.468, b 9.427, c 10.427, α 83.4, β 87.7, γ 78.8
Ag 0.015 0.977 0.021
Ag 0.029 0.983 0.519
B 0.526 0.082 0.249
B 0.528 0.887 0.788
B 0.315 0.649 0.121
B 0.367 0.295 0.541
B 0.693 0.673 0.497
B 0.971 0.319 0.920
Pb 0.813 0.382 0.272
Pb 0.261 0.585 0.767
F 0.629 0.960 0.678
F 0.625 0.589 0.403
F 0.434 0.376 0.637
F 0.429 0.009 0.360
F 0.843 0.312 0.045
F 0.206 0.663 0.994
F 0.490 0.018 0.139
F 0.557 0.952 0.899
F 0.187 0.771 0.180
F 0.204 0.192 0.591
F 0.853 0.776 0.444
F 0.963 0.194 0.866
F 0.837 0.091 0.259
F 0.697 0.740 0.805
F 0.633 0.625 0.119
F 0.647 0.232 0.483
F 0.414 0.737 0.555
F 0.803 0.443 0.844
F 0.268 0.346 0.924
F 0.860 0.580 0.597
F 0.361 0.229 0.235
F 0.219 0.876 0.776
F 0.204 0.391 0.442
F 0.235 0.521 0.191
Ag has 8 F at 2.42–2.88 Å (uncounted ones from 2.96); B has 4 F at 1.37–1.44 Å; Pb has 10 F at 2.50–2.77 Å.
By those neighbours, the Ag polyhedra share corners and edges with one another and form sheets; no two B share an anion; the Pb polyhedra share edges with one another and form chains. All the bonds between cations and anions together form a three-dimensional network.

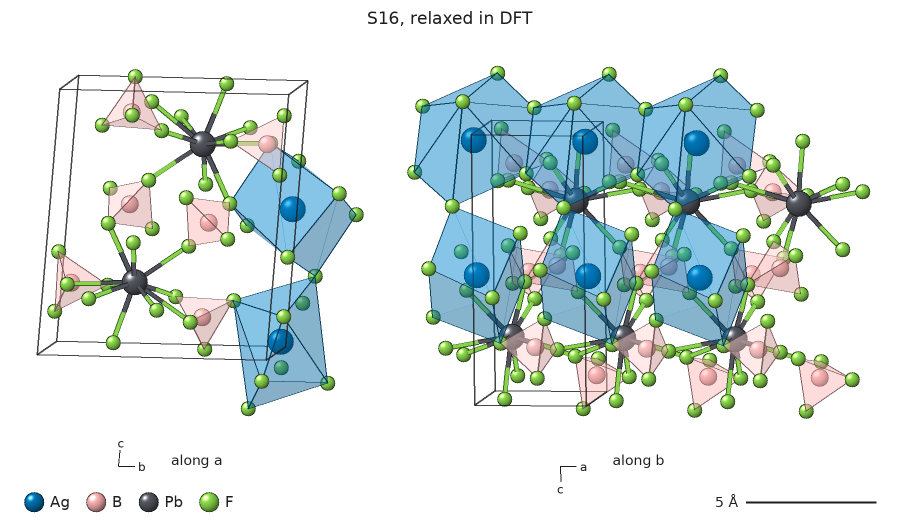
S16, relaxed in DFT, seen along a (left) and along b (right), with its conventional cell outlined. Polyhedra are drawn round Ag and B.

Volume 12.58 Å³/atom. Energy +8.0 meV/atom above DFT's lowest, where the learned potential had +5.9 above its own lowest of these.
On the final k-mesh, 5×3×3, the largest force is 0.025 eV/Å.
The gap is 4.33 eV, and direct.
The valence top lies at k = (0.000, 0.333, 0.000) in the calculated cell's axes, and is 89% Ag d and 10% F p. Its inverse masses along x, y and z are 0.06, 0.01 and 0.03 per electron mass.
The conduction bottom lies at k = (0.000, 0.333, 0.000) in the calculated cell's axes, and is 34% Ag s, 25% Pb p, 19% F s, 15% F p and 3% B s. Its inverse masses along x, y and z are 1.18, 0.80 and 0.92 per electron mass.
The relaxation and the bands in r²SCAN+rVV10 took 869 s on 60 CPU cores (Intel(R) Xeon(R) Processor).
In our DFT code, on that code's own k-mesh, r²SCAN without rVV10 gives a gap of 4.34 eV and the hybrid with 43.1% exact exchange 8.99 eV. That share is 1/ε∞, with ε∞ = 2.32 from r²SCAN's linear response for S26, since this one's own ε∞ wasn't calculated. Adding the shift gives 8.98 eV.
The density of states per eV and atom, smeared by 0.1 eV, against the energy in eV from the valence top. An orbital's share counts only what lies in the atoms' spheres. Energies with no states are left out. Columns: total, B p, F p, Ag d, Pb s, Pb p.
-8.0: 0.20 0.01 0.11 0.00 0.02 0.00
-7.8: 0.11 0.01 0.06 0.00 0.01 0.00
-7.6: 0.15 0.02 0.09 0.00 0.01 0.00
-7.4: 0.57 0.08 0.38 0.00 0.00 0.00
-7.2: 1.15 0.16 0.78 0.00 0.00 0.00
-7.0: 1.44 0.20 0.99 0.00 0.00 0.00
-6.8: 1.10 0.16 0.76 0.00 0.00 0.00
-6.6: 0.40 0.06 0.28 0.00 0.00 0.00
-6.4: 0.04 0.00 0.03 0.00 0.00 0.00
-6.2: 0.27 0.02 0.16 0.00 0.04 0.00
-6.0: 0.28 0.02 0.16 0.00 0.05 0.00
-5.8: 0.02 0.00 0.01 0.00 0.00 0.00
-5.6: 0.01 0.00 0.01 0.00 0.00 0.00
-5.4: 0.11 0.00 0.08 0.00 0.00 0.00
-5.2: 0.33 0.00 0.25 0.00 0.00 0.01
-5.0: 0.75 0.00 0.56 0.00 0.00 0.01
-4.8: 1.07 0.01 0.80 0.01 0.00 0.00
-4.6: 1.15 0.01 0.89 0.01 0.00 0.00
-4.4: 1.14 0.01 0.89 0.01 0.00 0.00
-4.2: 0.97 0.01 0.77 0.01 0.00 0.00
-4.0: 0.96 0.01 0.78 0.01 0.00 0.00
-3.8: 1.21 0.01 1.00 0.01 0.00 0.00
-3.6: 0.98 0.00 0.81 0.01 0.01 0.00
-3.4: 1.20 0.00 0.99 0.01 0.01 0.00
-3.2: 1.46 0.00 1.23 0.01 0.01 0.00
-3.0: 1.45 0.00 1.23 0.01 0.01 0.00
-2.8: 0.70 0.00 0.60 0.00 0.01 0.00
-2.6: 0.30 0.00 0.20 0.00 0.07 0.00
-2.4: 0.31 0.00 0.19 0.00 0.09 0.00
-2.2: 0.02 0.00 0.01 0.00 0.01 0.00
-1.0: 0.02 0.00 0.00 0.02 0.00 0.00
-0.8: 0.59 0.00 0.02 0.50 0.00 0.00
-0.6: 0.96 0.00 0.03 0.82 0.00 0.00
-0.4: 0.54 0.00 0.03 0.45 0.00 0.00
-0.2: 0.52 0.00 0.05 0.42 0.00 0.00
0.0: 0.29 0.00 0.03 0.24 0.00 0.00
0.2: 0.02 0.00 0.00 0.02 0.00 0.00
4.2: 0.01 0.00 0.00 0.00 0.00 0.00
4.4: 0.03 0.00 0.00 0.00 0.00 0.00
4.6: 0.06 0.00 0.00 0.00 0.00 0.01
4.8: 0.13 0.00 0.01 0.00 0.00 0.02
5.0: 0.25 0.00 0.02 0.00 0.00 0.08
5.2: 0.20 0.00 0.02 0.00 0.00 0.07
5.4: 0.29 0.00 0.03 0.00 0.00 0.09
5.6: 0.40 0.00 0.04 0.00 0.00 0.15
5.8: 0.31 0.00 0.03 0.00 0.00 0.12
6.0: 0.42 0.01 0.05 0.00 0.00 0.16
6.2: 0.25 0.00 0.03 0.00 0.00 0.09
6.4: 0.02 0.00 0.00 0.00 0.00 0.01
8.0: 0.01 0.00 0.00 0.00 0.00 0.00
8.2: 0.03 0.00 0.00 0.00 0.00 0.00
8.4: 0.06 0.00 0.00 0.00 0.00 0.00
8.6: 0.17 0.00 0.01 0.00 0.00 0.00
8.8: 0.15 0.00 0.01 0.00 0.00 0.00
9.0: 0.10 0.00 0.01 0.00 0.00 0.00
9.2: 0.16 0.00 0.01 0.00 0.00 0.00
9.4: 0.21 0.00 0.02 0.00 0.00 0.00
9.6: 0.16 0.00 0.01 0.00 0.00 0.00
9.8: 0.10 0.00 0.01 0.00 0.00 0.00
10.0: 0.14 0.00 0.01 0.00 0.00 0.00
10.2: 0.19 0.00 0.02 0.00 0.00 0.00
10.4: 0.22 0.01 0.02 0.00 0.00 0.01
10.6: 0.21 0.01 0.02 0.00 0.00 0.01
10.8: 0.26 0.01 0.03 0.00 0.00 0.01
11.0: 0.21 0.01 0.02 0.00 0.00 0.01
11.2: 0.24 0.01 0.03 0.00 0.00 0.00
11.4: 0.27 0.01 0.03 0.00 0.00 0.00
11.6: 0.32 0.01 0.03 0.00 0.00 0.00
11.8: 0.28 0.02 0.03 0.00 0.00 0.00
12.0: 0.29 0.02 0.03 0.00 0.00 0.00
12.2: 0.34 0.03 0.04 0.00 0.00 0.00
12.4: 0.40 0.05 0.05 0.00 0.00 0.01
12.6: 0.42 0.05 0.05 0.00 0.00 0.00
12.8: 0.37 0.05 0.04 0.00 0.00 0.00
13.0: 0.44 0.07 0.05 0.00 0.00 0.00
13.2: 0.49 0.08 0.06 0.00 0.00 0.01
13.4: 0.50 0.09 0.06 0.00 0.00 0.01
13.6: 0.50 0.09 0.07 0.00 0.00 0.00
13.8: 0.51 0.10 0.07 0.00 0.00 0.00
14.0: 0.47 0.09 0.07 0.00 0.00 0.00

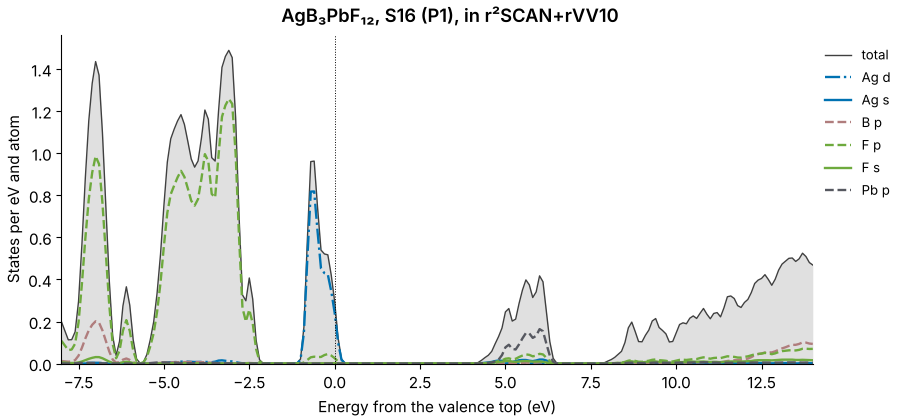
Density of states of S16, smeared by 0.1 eV. The gap on the k-mesh is 4.33 eV. The valence top has most weight on Ag d, and the conduction bottom on Ag s. No bands along a path were calculated for this cell of 34 atoms.

S183, an ordered state, has 34 atoms in the cell that was calculated.
Relaxed:
P-62c; a 8.807, b 8.807, c 6.371, α 90.0, β 90.0, γ 120.0
Ag 2a 0.000 0.000 0.500
B 6h 0.892 0.288 0.250
Pb 2c 0.667 0.333 0.750
F 6h 0.002 0.470 0.250
F 12i 0.554 0.766 0.930
F 6h 0.999 0.209 0.250
Ag has 6 F at 2.44 Å; B has 4 F at 1.39–1.43 Å; Pb has 9 F at 2.54–2.65 Å.
By those neighbours, the Ag polyhedra share faces with one another and form chains; no two B share an anion; no two Pb share an anion. All the bonds between cations and anions together form a three-dimensional network.
Volume 12.59 Å³/atom. Energy +13.1 meV/atom above DFT's lowest, where the learned potential had +12.0 above its own lowest of these.
On the final k-mesh, 4×3×3, the largest force is 0.008 eV/Å.
The gap is 4.50 eV, and direct to within 0.005 eV.
The valence top lies at k = (0.000, 0.000, 0.000) in the calculated cell's axes, and is 90% Ag d and 10% F p, 2-fold degenerate or nearly so. Its inverse masses along x, y and z, as a mean over those bands, are 0.01, 0.01 and 0.09 per electron mass.
The conduction bottom lies at k = (0.000, 0.333, 0.000) in the calculated cell's axes, and is 45% Ag s, 28% F p, 16% F s and 6% Pb p. Its inverse masses along x, y and z are 0.02, 0.02 and 0.99 per electron mass.
The relaxation and the bands in r²SCAN+rVV10 took 12.13 CPU core-hours.
In our DFT code, on that code's own k-mesh, r²SCAN without rVV10 gives a gap of 4.56 eV and the hybrid with 43.1% exact exchange 9.34 eV. That share is 1/ε∞, with ε∞ = 2.32 from r²SCAN's linear response for S26, since this one's own ε∞ wasn't calculated. Adding the shift gives 9.28 eV.

S2, an ordered state of polymorph S1, has 34 atoms in the cell that was calculated.
Its relaxation, from the learned potential's structure, with the volume in Å³/atom, the pressure in GPa, the largest force in eV/Å and the energy in meV/atom above the last step's:
12.998 +0.65 0.294 +2.66
12.740 +0.83 0.256 +1.03
12.455 -0.55 0.206 +0.91
12.603 -0.03 0.063 +0.19
12.529 -0.37 0.318 +0.70
12.580 +0.01 0.045 +0.06
12.562 +0.06 0.089 +0.09
12.575 -0.02 0.023 0.00
Relaxed:
P21; a 8.911, b 6.142, c 8.965, α 90.0, β 119.4, γ 90.0
Ag 2a 0.465 0.772 0.514
B 2a 0.793 0.527 0.400
B 2a 0.111 0.531 0.210
B 2a 0.601 0.515 0.893
Pb 2a 0.165 0.523 0.832
F 2a 0.286 0.840 0.038
F 2a 0.265 0.821 0.674
F 2a 0.956 0.858 0.741
F 2a 0.970 0.524 0.510
F 2a 0.042 0.532 0.033
F 2a 0.487 0.518 0.958
F 2a 0.291 0.078 0.504
F 2a 0.707 0.010 0.710
F 2a 0.495 0.984 0.288
F 2a 0.309 0.211 0.072
F 2a 0.250 0.184 0.726
F 2a 0.923 0.229 0.735
Ag has 7 F at 2.41–2.80 Å; B has 4 F at 1.39–1.42 Å; Pb has 9 F at 2.52–2.72 Å.
By those neighbours, the Ag polyhedra share faces with one another and form chains; no two B share an anion; no two Pb share an anion. All the bonds between cations and anions together form a three-dimensional network.

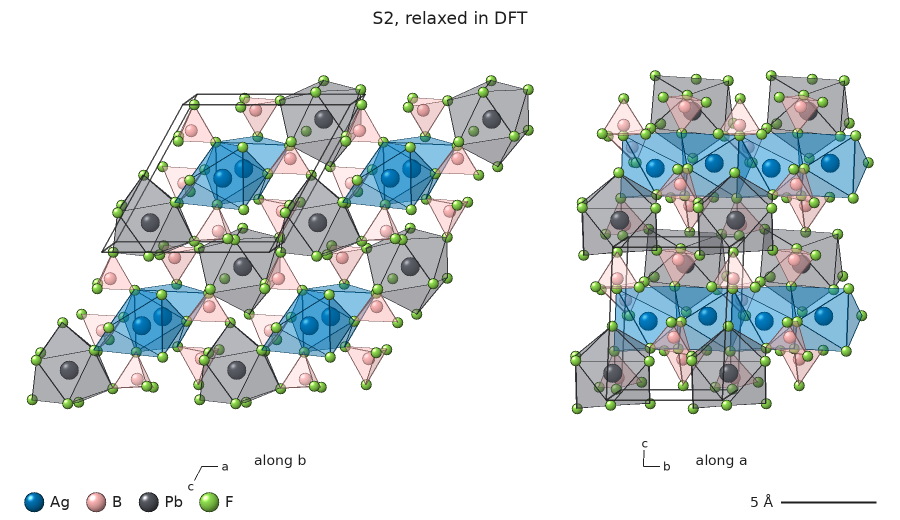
S2, relaxed in DFT, seen along b (left) and along a (right), with its conventional cell outlined. Polyhedra are drawn round Ag, B and Pb.

Volume 12.57 Å³/atom. Energy +2.0 meV/atom above DFT's lowest, where the learned potential had 0.0 above its own lowest of these.
On the final k-mesh, 4×3×3, the largest force is 0.023 eV/Å.
The gap is 4.38 eV, and direct.
The valence top lies at k = (0.000, -0.333, 0.333) in the calculated cell's axes, and is 88% Ag d and 12% F p. Its inverse masses along x, y and z are 0.01, 0.07 and 0.01 per electron mass.
The conduction bottom lies at k = (0.000, -0.333, 0.333) in the calculated cell's axes, and is 46% Ag s, 29% F p, 15% F s and 4% Pb p. Its inverse masses along x, y and z are 0.02, 0.94 and 0.04 per electron mass.
The relaxation and the bands in r²SCAN+rVV10 took 19.87 CPU core-hours.
In our DFT code, on that code's own k-mesh, r²SCAN without rVV10 gives a gap of 4.44 eV and the hybrid with 43.1% exact exchange 9.26 eV. That share is 1/ε∞, with ε∞ = 2.32 from r²SCAN's linear response for S26, since this one's own ε∞ wasn't calculated. Adding the shift gives 9.20 eV.
The r²SCAN and hybrid runs together took 0.85 CPU core-hours.
The density of states per eV and atom, smeared by 0.1 eV, against the energy in eV from the valence top. An orbital's share counts only what lies in the atoms' spheres. Energies with no states are left out. Columns: total, B s, B p, F p, Ag d, Pb s, Pb p.
-8.0: 0.34 0.07 0.00 0.21 0.00 0.00 0.00
-7.8: 0.08 0.01 0.01 0.05 0.00 0.01 0.00
-7.6: 0.23 0.01 0.02 0.13 0.00 0.03 0.00
-7.4: 0.17 0.01 0.01 0.10 0.00 0.02 0.00
-7.2: 0.09 0.00 0.01 0.05 0.00 0.01 0.00
-7.0: 0.17 0.00 0.02 0.11 0.00 0.00 0.00
-6.8: 1.12 0.00 0.16 0.76 0.00 0.00 0.01
-6.6: 1.51 0.00 0.21 1.04 0.01 0.00 0.00
-6.4: 1.53 0.00 0.22 1.07 0.00 0.00 0.00
-6.2: 0.38 0.00 0.06 0.27 0.00 0.00 0.00
-5.2: 0.12 0.00 0.00 0.07 0.00 0.02 0.00
-5.0: 0.38 0.00 0.01 0.21 0.00 0.07 0.00
-4.8: 0.11 0.00 0.00 0.06 0.00 0.02 0.00
-4.6: 0.49 0.00 0.00 0.36 0.01 0.00 0.00
-4.4: 1.27 0.00 0.01 0.94 0.01 0.00 0.00
-4.2: 1.33 0.00 0.01 1.00 0.01 0.00 0.00
-4.0: 1.07 0.00 0.01 0.82 0.01 0.00 0.00
-3.8: 0.86 0.00 0.01 0.67 0.01 0.01 0.00
-3.6: 0.86 0.00 0.01 0.69 0.01 0.00 0.00
-3.4: 1.22 0.00 0.01 1.00 0.01 0.01 0.00
-3.2: 1.16 0.00 0.01 0.95 0.01 0.01 0.00
-3.0: 0.76 0.00 0.00 0.62 0.01 0.01 0.00
-2.8: 1.38 0.00 0.00 1.15 0.02 0.01 0.00
-2.6: 2.02 0.00 0.00 1.71 0.01 0.01 0.00
-2.4: 1.01 0.00 0.00 0.86 0.00 0.00 0.00
-2.2: 0.08 0.00 0.00 0.07 0.00 0.00 0.00
-2.0: 0.08 0.00 0.00 0.05 0.00 0.03 0.00
-1.8: 0.36 0.00 0.00 0.22 0.00 0.11 0.00
-1.6: 0.14 0.00 0.00 0.08 0.00 0.04 0.00
-1.2: 0.01 0.00 0.00 0.00 0.01 0.00 0.00
-1.0: 0.16 0.00 0.00 0.01 0.12 0.00 0.00
-0.8: 0.24 0.00 0.00 0.02 0.19 0.00 0.00
-0.6: 0.85 0.00 0.00 0.04 0.71 0.00 0.00
-0.4: 0.44 0.00 0.00 0.02 0.37 0.00 0.00
-0.2: 0.53 0.00 0.00 0.05 0.43 0.00 0.00
0.0: 0.68 0.00 0.00 0.07 0.55 0.00 0.00
0.2: 0.03 0.00 0.00 0.00 0.03 0.00 0.00
4.2: 0.01 0.00 0.00 0.00 0.00 0.00 0.00
4.4: 0.07 0.00 0.00 0.01 0.00 0.00 0.00
4.6: 0.12 0.00 0.00 0.01 0.00 0.00 0.00
4.8: 0.02 0.00 0.00 0.00 0.00 0.00 0.00
5.2: 0.07 0.00 0.00 0.01 0.00 0.00 0.00
5.4: 0.07 0.00 0.00 0.01 0.00 0.00 0.00
5.8: 0.02 0.00 0.00 0.00 0.00 0.00 0.01
6.0: 0.29 0.00 0.00 0.03 0.00 0.00 0.11

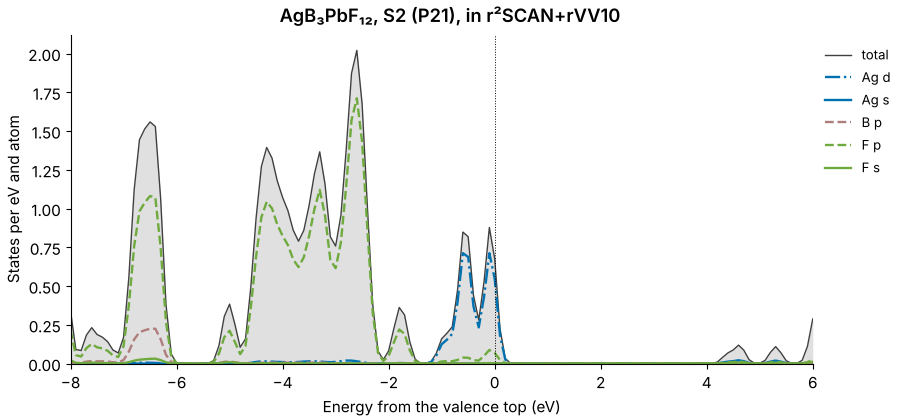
Density of states of S2, smeared by 0.1 eV. The gap on the k-mesh is 4.38 eV. The valence top has most weight on Ag d, and the conduction bottom on Ag s. No bands along a path were calculated for this cell of 34 atoms.

S212, an ordered state, has 34 atoms in the cell that was calculated.
Relaxed:
P1; a 6.632, b 6.773, c 11.146, α 99.0, β 97.5, γ 118.8
Ag 0.432 0.793 0.929
Ag 0.016 0.868 0.087
B 0.503 0.361 0.075
B 0.599 0.947 0.242
B 0.272 0.617 0.581
B 0.933 0.291 0.911
B 0.840 0.706 0.747
B 0.167 0.028 0.412
Pb 0.348 0.193 0.734
Pb 0.680 0.526 0.397
F 0.359 0.076 0.508
F 0.145 0.353 0.867
F 0.778 0.519 0.647
F 0.473 0.676 0.534
F 0.687 0.399 0.171
F 0.632 0.123 0.341
F 0.457 0.182 0.971
F 0.539 0.743 0.283
F 0.326 0.798 0.686
F 0.980 0.475 0.006
F 0.903 0.906 0.704
F 0.103 0.835 0.316
F 0.863 0.087 0.951
F 0.029 0.752 0.842
F 0.238 0.227 0.366
F 0.577 0.566 0.034
F 0.802 0.018 0.198
F 0.203 0.413 0.622
F 0.973 0.978 0.466
F 0.755 0.248 0.809
F 0.637 0.643 0.797
F 0.087 0.585 0.490
F 0.300 0.296 0.118
F 0.409 0.898 0.144
Ag has 8 F at 2.44–2.75 Å; B has 4 F at 1.38–1.44 Å; Pb has 8 or 9 F at 2.50–2.94 Å (uncounted ones from 3.04).
By those neighbours, the Ag polyhedra share edges with one another and form chains; no two B share an anion; no two Pb share an anion. All the bonds between cations and anions together form a three-dimensional network.
Volume 12.37 Å³/atom. Energy +10.2 meV/atom above DFT's lowest, where the learned potential had +13.1 above its own lowest of these.
On the final k-mesh, 4×4×2, the largest force is 0.037 eV/Å.
The gap is 4.48 eV, and the smallest direct one 4.55 eV.
The valence top lies at k = (0.250, 0.250, 0.000) in the calculated cell's axes, and is 89% Ag d and 10% F p. Its inverse masses along x, y and z are 0.05, 0.13 and 0.01 per electron mass.
The conduction bottom lies at k = (0.000, 0.000, 0.500) in the calculated cell's axes, and is 38% Ag s, 18% F s, 18% Pb p, 17% F p and 4% B s. Its inverse masses along x, y and z are 0.91, 0.62 and 0.58 per electron mass.
The relaxation and the bands in r²SCAN+rVV10 took 16.78 CPU core-hours.
In our DFT code, on that code's own k-mesh, r²SCAN without rVV10 gives a gap of 4.55 eV and the hybrid with 43.1% exact exchange 9.26 eV. That share is 1/ε∞, with ε∞ = 2.32 from r²SCAN's linear response for S26, since this one's own ε∞ wasn't calculated. Adding the shift gives 9.19 eV.

S23, an ordered state, has 34 atoms in the cell that was calculated.
Relaxed:
P1; a 4.613, b 9.571, c 10.178, α 86.5, β 87.7, γ 89.7
Ag 0.809 0.111 0.825
Ag 0.283 0.888 0.198
B 0.205 0.696 0.493
B 0.749 0.299 0.540
B 0.814 0.653 0.134
B 0.299 0.871 0.837
B 0.347 0.345 0.899
B 0.771 0.131 0.188
Pb 0.753 0.605 0.762
Pb 0.224 0.391 0.269
F 0.210 0.729 0.832
F 0.250 0.454 0.810
F 0.389 0.626 0.583
F 0.552 0.370 0.456
F 0.113 0.625 0.124
F 0.696 0.277 0.195
F 0.852 0.396 0.626
F 0.956 0.739 0.564
F 0.606 0.868 0.822
F 0.686 0.552 0.226
F 0.650 0.361 0.905
F 0.635 0.056 0.292
F 0.619 0.188 0.611
F 0.773 0.787 0.177
F 0.211 0.921 0.957
F 0.691 0.085 0.069
F 0.286 0.215 0.854
F 0.342 0.808 0.427
F 0.985 0.253 0.461
F 0.689 0.641 0.012
F 0.184 0.952 0.734
F 0.076 0.126 0.198
F 0.212 0.361 0.022
F 0.119 0.599 0.402
Ag has 8 F at 2.43–2.90 Å; B has 4 F at 1.37–1.44 Å; Pb has 10 F at 2.48–2.95 Å.
By those neighbours, the Ag polyhedra share corners with one another and form chains; no two B share an anion; the Pb polyhedra share edges with one another and form chains. All the bonds between cations and anions together form a three-dimensional network.
Volume 13.18 Å³/atom. Energy +11.0 meV/atom above DFT's lowest, where the learned potential had +6.6 above its own lowest of these.
On the final k-mesh, 5×3×3, the largest force is 0.031 eV/Å.
The gap is 4.44 eV, and the smallest direct one 4.53 eV.
The valence top lies at k = (0.400, 0.333, 0.333) in the calculated cell's axes, and is 88% Ag d and 11% F p. Its inverse masses along x, y and z are 0.05, 0.01 and 0.02 per electron mass.
The conduction bottom lies at k = (0.000, 0.333, 0.000) in the calculated cell's axes, and is 32% Ag s, 30% Pb p, 19% F s and 15% F p. Its inverse masses along x, y and z are 1.20, 0.98 and 0.45 per electron mass.
The relaxation and the bands in r²SCAN+rVV10 took 1359 s on 60 CPU cores (Intel(R) Xeon(R) Processor).
In our DFT code, on that code's own k-mesh, r²SCAN without rVV10 gives a gap of 4.45 eV and the hybrid with 43.1% exact exchange 9.07 eV. That share is 1/ε∞, with ε∞ = 2.32 from r²SCAN's linear response for S26, since this one's own ε∞ wasn't calculated. Adding the shift gives 9.07 eV.

S241, an ordered state of polymorph S260, has 34 atoms in the cell that was calculated.
Relaxed:
P63; a 8.963, b 8.963, c 6.136, α 90.0, β 90.0, γ 120.0
Ag 2a 0.000 0.000 0.263
B 6c 0.720 0.094 0.485
Pb 2b 0.333 0.667 0.476
F 6c 0.130 0.480 0.167
F 6c 0.643 0.915 0.460
F 6c 0.101 0.842 0.014
F 6c 0.165 0.472 0.799
Ag has 6 F at 2.53–2.54 Å; B has 4 F at 1.39–1.42 Å; Pb has 9 F at 2.55–2.59 Å.
By those neighbours, the Ag polyhedra share faces with one another and form chains; no two B share an anion; no two Pb share an anion. All the bonds between cations and anions together form a three-dimensional network.
Volume 12.55 Å³/atom. Energy +15.4 meV/atom above DFT's lowest, where the learned potential had +14.2 above its own lowest of these.
On the final k-mesh, 4×3×3, the largest force is 0.037 eV/Å.
The gap is 4.26 eV, and direct.
The valence top lies at k = (0.000, 0.333, 0.000) in the calculated cell's axes, and is 87% Ag d and 13% F p, 2-fold degenerate or nearly so. Its inverse masses along x, y and z, as a mean over those bands, are 0.00, 0.00 and 0.06 per electron mass.
The conduction bottom lies at k = (0.000, 0.333, 0.000) in the calculated cell's axes, and is 48% Ag s, 32% F p, 11% F s and 4% Ag d. Its inverse masses along x, y and z are 0.00, 0.01 and 0.88 per electron mass.
The relaxation and the bands in r²SCAN+rVV10 took 1062 s on 60 CPU cores (AMD EPYC).
In our DFT code, on that code's own k-mesh, r²SCAN without rVV10 gives a gap of 4.31 eV and the hybrid with 43.1% exact exchange 9.05 eV. That share is 1/ε∞, with ε∞ = 2.32 from r²SCAN's linear response for S26, since this one's own ε∞ wasn't calculated. Adding the shift gives 9.00 eV.

S25, an ordered state, has 34 atoms in the cell that was calculated.
Relaxed:
P1; a 4.459, b 9.447, c 10.474, α 84.0, β 86.1, γ 78.0
Ag 0.502 0.497 0.646
Ag 0.570 0.497 0.164
B 0.833 0.596 0.872
B 0.023 0.399 0.417
B 0.897 0.810 0.164
B 0.217 0.190 0.124
B 0.252 0.831 0.541
B 0.581 0.160 0.745
Pb 0.278 0.895 0.895
Pb 0.754 0.096 0.393
F 0.925 0.242 0.184
F 0.388 0.094 0.218
F 0.746 0.897 0.060
F 0.180 0.735 0.110
F 0.120 0.470 0.305
F 0.712 0.388 0.408
F 0.944 0.535 0.988
F 0.510 0.608 0.875
F 0.932 0.855 0.543
F 0.387 0.706 0.486
F 0.576 0.285 0.801
F 0.287 0.130 0.740
F 0.333 0.955 0.466
F 0.352 0.826 0.666
F 0.753 0.037 0.819
F 0.716 0.170 0.620
F 0.878 0.743 0.849
F 0.968 0.520 0.770
F 0.195 0.253 0.431
F 0.048 0.467 0.525
F 0.722 0.717 0.223
F 0.968 0.900 0.252
F 0.361 0.302 0.082
F 0.174 0.112 0.022
Ag has 8 F at 2.43–2.90 Å; B has 4 F at 1.37–1.44 Å; Pb has 10 or 11 F at 2.48–2.83 Å.
By those neighbours, the Ag polyhedra share corners and edges with one another and form chains; no two B share an anion; the Pb polyhedra share edges and faces with one another and form chains. All the bonds between cations and anions together form a three-dimensional network.
Volume 12.61 Å³/atom. Energy +8.7 meV/atom above DFT's lowest, where the learned potential had +6.7 above its own lowest of these.
On the final k-mesh, 5×3×3, the largest force is 0.024 eV/Å.
The gap is 4.35 eV, and direct.
The valence top lies at k = (0.000, 0.333, 0.000) in the calculated cell's axes, and is 88% Ag d and 11% F p. Its inverse masses along x, y and z are 0.09, 0.02 and 0.04 per electron mass.
The conduction bottom lies at k = (0.000, 0.333, 0.000) in the calculated cell's axes, and is 34% Ag s, 24% Pb p, 19% F s, 15% F p and 3% B s. Its inverse masses along x, y and z are 1.16, 0.79 and 0.92 per electron mass.
The relaxation and the bands in r²SCAN+rVV10 took 27.13 CPU core-hours.
In our DFT code, on that code's own k-mesh, r²SCAN without rVV10 gives a gap of 4.37 eV and the hybrid with 43.1% exact exchange 9.02 eV. That share is 1/ε∞, with ε∞ = 2.32 from r²SCAN's linear response for S26, since this one's own ε∞ wasn't calculated. Adding the shift gives 9.00 eV.
The r²SCAN and hybrid runs together took 2.95 CPU core-hours.

S26, an ordered state, has 34 atoms in the cell that was calculated.
Its relaxation, from the learned potential's structure, with the volume in Å³/atom, the pressure in GPa, the largest force in eV/Å and the energy in meV/atom above the last step's:
11.665 +0.74 0.446 +1.22
11.432 +1.82 0.446 +1.20
11.539 +0.05 0.029 0.00
Relaxed:
P-1; a 6.801, b 7.340, c 9.407, α 67.1, β 80.6, γ 65.1
Ag 2i 0.748 0.470 0.566
B 2i 0.750 0.032 0.435
B 2i 0.750 0.641 0.217
B 2i 0.750 0.288 0.924
Pb 2i 0.750 0.839 0.824
F 2i 0.067 0.797 0.988
F 2i 0.086 0.916 0.657
F 2i 0.366 0.145 0.878
F 2i 0.569 0.284 0.013
F 2i 0.584 0.073 0.344
F 2i 0.834 0.812 0.534
F 2i 0.866 0.523 0.121
F 2i 0.715 0.503 0.824
F 2i 0.332 0.846 0.466
F 2i 0.109 0.363 0.688
F 2i 0.215 0.826 0.177
F 2i 0.609 0.550 0.311
Ag has 9 F at 2.48–2.96 Å (uncounted ones from 3.00); B has 4 F at 1.38–1.43 Å; Pb has 12 F at 2.57–2.82 Å.
By those neighbours, the Ag polyhedra share edges and faces with one another and form chains; no two B share an anion; the Pb polyhedra share edges with one another and form chains. All the bonds between cations and anions together form a three-dimensional network.

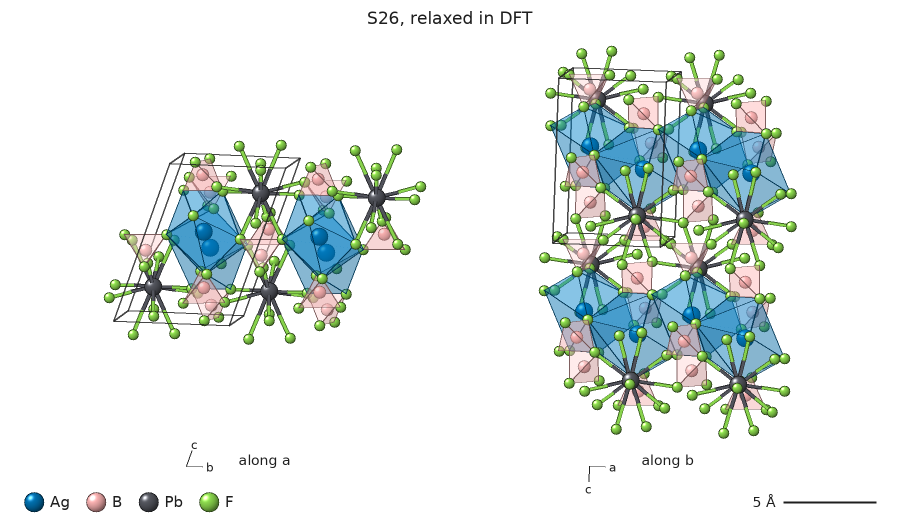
S26, relaxed in DFT, seen along a (left) and along b (right), with its conventional cell outlined. Polyhedra are drawn round Ag and B.

Volume 11.54 Å³/atom. Energy 0.0 meV/atom above DFT's lowest, where the learned potential had +6.8 above its own lowest of these.
On the final k-mesh, 4×4×3, the largest force is 0.028 eV/Å.
The gap is 4.76 eV, and the smallest direct one 4.78 eV.
The valence top lies at k = (0.250, 0.250, 0.000) in the calculated cell's axes, and is 90% Ag d and 10% F p. Its inverse masses along x, y and z are 0.19, 0.02 and 0.02 per electron mass.
The conduction bottom lies at k = (0.000, 0.000, 0.333) in the calculated cell's axes, and is 36% Ag s, 22% F p, 18% Pb p and 16% F s. Its inverse masses along x, y and z are 0.88, 0.28 and 0.37 per electron mass.
The relaxation and the bands in r²SCAN+rVV10 took 11.08 CPU core-hours.
In our DFT code, on that code's own k-mesh, r²SCAN without rVV10 gives a gap of 4.79 eV and the hybrid with 43.1% exact exchange 9.47 eV. That share is 1/ε∞, with ε∞ = 2.32 from r²SCAN's linear response for this state. Adding the shift gives 9.44 eV.
The density of states per eV and atom, smeared by 0.1 eV, against the energy in eV from the valence top. An orbital's share counts only what lies in the atoms' spheres. Energies with no states are left out. Columns: total, B s, B p, F p, Ag d, Pb s, Pb p.
-8.0: 0.42 0.08 0.00 0.26 0.00 0.00 0.00
-7.8: 0.16 0.02 0.00 0.09 0.00 0.01 0.00
-7.6: 0.18 0.01 0.01 0.10 0.00 0.02 0.00
-7.4: 0.14 0.01 0.01 0.08 0.00 0.02 0.00
-7.2: 0.23 0.00 0.03 0.15 0.00 0.01 0.00
-7.0: 0.63 0.00 0.09 0.42 0.00 0.00 0.00
-6.8: 0.94 0.00 0.13 0.63 0.00 0.00 0.00
-6.6: 0.93 0.00 0.13 0.63 0.00 0.00 0.00
-6.4: 1.17 0.00 0.17 0.81 0.00 0.00 0.00
-6.2: 0.86 0.00 0.12 0.60 0.00 0.00 0.00
-6.0: 0.09 0.00 0.01 0.07 0.00 0.00 0.00
-5.8: 0.02 0.00 0.00 0.01 0.00 0.00 0.00
-5.6: 0.20 0.00 0.01 0.11 0.00 0.04 0.00
-5.4: 0.26 0.00 0.01 0.14 0.00 0.04 0.00
-5.2: 0.10 0.00 0.01 0.06 0.00 0.02 0.00
-5.0: 0.07 0.00 0.00 0.05 0.00 0.00 0.00
-4.8: 0.45 0.00 0.00 0.33 0.01 0.00 0.00
-4.6: 0.81 0.00 0.01 0.60 0.01 0.00 0.00
-4.4: 0.99 0.00 0.01 0.75 0.01 0.00 0.00
-4.2: 0.99 0.00 0.01 0.75 0.01 0.01 0.00
-4.0: 0.87 0.00 0.01 0.68 0.01 0.01 0.00
-3.8: 0.87 0.00 0.01 0.68 0.01 0.01 0.00
-3.6: 0.84 0.00 0.01 0.67 0.01 0.01 0.00
-3.4: 0.82 0.00 0.00 0.66 0.01 0.01 0.00
-3.2: 1.05 0.00 0.00 0.86 0.01 0.01 0.00
-3.0: 1.34 0.00 0.00 1.10 0.02 0.01 0.00
-2.8: 1.35 0.00 0.00 1.13 0.02 0.01 0.00
-2.6: 1.24 0.00 0.00 1.03 0.01 0.03 0.00
-2.4: 1.30 0.00 0.00 1.08 0.01 0.05 0.00
-2.2: 0.92 0.00 0.00 0.76 0.01 0.05 0.00
-2.0: 0.20 0.00 0.00 0.16 0.00 0.02 0.00
-0.6: 0.12 0.00 0.00 0.01 0.10 0.00 0.00
-0.4: 1.00 0.00 0.00 0.05 0.83 0.00 0.00
-0.2: 1.15 0.00 0.00 0.07 0.95 0.00 0.00
0.0: 0.63 0.00 0.00 0.05 0.52 0.00 0.00
0.2: 0.03 0.00 0.00 0.00 0.03 0.00 0.00
4.6: 0.01 0.00 0.00 0.00 0.00 0.00 0.00
4.8: 0.07 0.00 0.00 0.01 0.00 0.00 0.01
5.0: 0.13 0.00 0.00 0.01 0.00 0.00 0.01
5.2: 0.07 0.00 0.00 0.01 0.00 0.00 0.02
5.4: 0.18 0.00 0.00 0.02 0.00 0.00 0.06
5.6: 0.26 0.00 0.00 0.03 0.00 0.00 0.10
5.8: 0.31 0.00 0.00 0.03 0.00 0.00 0.12
6.0: 0.38 0.00 0.00 0.04 0.00 0.00 0.16

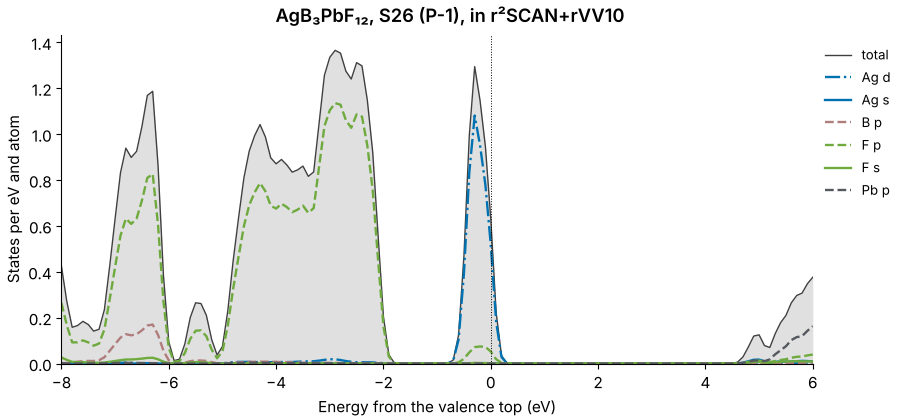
Density of states of S26, smeared by 0.1 eV. The gap on the k-mesh is 4.76 eV. The valence top has most weight on Ag d, and the conduction bottom on Ag s. No bands along a path were calculated for this cell of 34 atoms.

S260, an ordered state, has 34 atoms in the cell that was calculated.
Relaxed:
P63/m; a 8.993, b 8.993, c 6.101, α 90.0, β 90.0, γ 120.0
Ag 2b 0.000 0.000 0.500
B 6h 0.281 0.907 0.250
Pb 2d 0.333 0.667 0.750
F 12i 0.524 0.668 0.063
F 6h 0.261 0.100 0.750
F 6h 0.731 0.644 0.250
Ag has 6 F at 2.56 Å; B has 4 F at 1.39–1.42 Å; Pb has 9 F at 2.56 Å.
By those neighbours, the Ag polyhedra share faces with one another and form chains; no two B share an anion; no two Pb share an anion. All the bonds between cations and anions together form a three-dimensional network.
Volume 12.57 Å³/atom. Energy +15.4 meV/atom above DFT's lowest, where the learned potential had +14.9 above its own lowest of these.
On the final k-mesh, 4×3×3, the largest force is 0.024 eV/Å.
The gap is 4.20 eV, and direct to within 0.005 eV.
The valence top lies at k = (0.000, 0.333, 0.333) in the calculated cell's axes, and is 95% Ag d and 4% F p. Its inverse masses along x, y and z are 0.00, 0.00 and 0.95 per electron mass.
The conduction bottom lies at k = (0.000, 0.000, 0.000) in the calculated cell's axes, and is 50% Ag s, 32% F p, 10% F s and 5% Ag d. Its inverse masses along x, y and z are 0.03, 0.03 and 0.83 per electron mass.
The relaxation and the bands in r²SCAN+rVV10 took 601 s on 60 CPU cores (AMD EPYC).
In our DFT code, on that code's own k-mesh, r²SCAN without rVV10 gives a gap of 4.25 eV and the hybrid with 43.1% exact exchange 8.97 eV. That share is 1/ε∞, with ε∞ = 2.32 from r²SCAN's linear response for S26, since this one's own ε∞ wasn't calculated. Adding the shift gives 8.92 eV.

S262, an ordered state, has 34 atoms in the cell that was calculated.
Relaxed:
P1; a 4.868, b 8.556, c 10.489, α 90.6, β 90.9, γ 95.1
Ag 0.988 0.951 0.894
Ag 0.579 0.478 0.109
B 0.079 0.739 0.178
B 0.464 0.702 0.834
B 0.519 0.247 0.830
B 0.057 0.214 0.161
B 0.075 0.064 0.558
B 0.482 0.553 0.439
Pb 0.584 0.979 0.307
Pb 0.003 0.455 0.697
F 0.700 0.345 0.908
F 0.329 0.169 0.165
F 0.360 0.739 0.150
F 0.743 0.678 0.810
F 0.475 0.336 0.716
F 0.951 0.212 0.286
F 0.057 0.880 0.254
F 0.320 0.705 0.717
F 0.884 0.105 0.089
F 0.267 0.216 0.887
F 0.340 0.576 0.903
F 0.923 0.751 0.066
F 0.483 0.710 0.400
F 0.144 0.011 0.676
F 0.314 0.083 0.481
F 0.695 0.546 0.532
F 0.981 0.613 0.247
F 0.453 0.842 0.900
F 0.646 0.116 0.796
F 0.062 0.363 0.110
F 0.880 0.954 0.497
F 0.515 0.452 0.339
F 0.229 0.509 0.498
F 0.960 0.209 0.565
Ag has 8 or 9 F at 2.45–2.88 Å; B has 4 F at 1.36–1.45 Å; Pb has 9 F at 2.41–2.90 Å.
By those neighbours, the Ag polyhedra share corners with one another and form chains; no two B share an anion; the Pb polyhedra share corners with one another and form chains. All the bonds between cations and anions together form a three-dimensional network.
Volume 12.80 Å³/atom. Energy +16.5 meV/atom above DFT's lowest, where the learned potential had +14.3 above its own lowest of these.
On the final k-mesh, 5×3×2, the largest force is 0.022 eV/Å.
The gap is 4.50 eV, and the smallest direct one 4.55 eV.
The valence top lies at k = (-0.400, 0.333, 0.500) in the calculated cell's axes, and is 89% Ag d and 10% F p. Its inverse masses along x, y and z are 0.04, 0.02 and 0.01 per electron mass.
The conduction bottom lies at k = (0.000, 0.000, 0.500) in the calculated cell's axes, and is 31% Ag s, 28% Pb p, 17% F s, 15% F p and 3% Pb s. Its inverse masses along x, y and z are 0.91, 0.07 and 0.60 per electron mass.
The relaxation and the bands in r²SCAN+rVV10 took 20.82 CPU core-hours.
In our DFT code, on that code's own k-mesh, r²SCAN without rVV10 gives a gap of 4.56 eV and the hybrid with 43.1% exact exchange 9.15 eV. That share is 1/ε∞, with ε∞ = 2.32 from r²SCAN's linear response for S26, since this one's own ε∞ wasn't calculated. Adding the shift gives 9.08 eV.
The r²SCAN and hybrid runs together took 2.58 CPU core-hours.

S27, an ordered state, has 34 atoms in the cell that was calculated.
Relaxed:
P1; a 4.454, b 9.447, c 10.485, α 83.6, β 86.3, γ 78.4
Ag 0.009 0.974 0.022
Ag 0.084 0.981 0.530
B 0.357 0.083 0.245
B 0.546 0.885 0.789
B 0.334 0.648 0.120
B 0.409 0.295 0.538
B 0.735 0.674 0.498
B 0.994 0.317 0.918
Pb 0.824 0.382 0.271
Pb 0.288 0.581 0.766
F 0.648 0.957 0.678
F 0.654 0.627 0.118
F 0.478 0.381 0.628
F 0.476 0.013 0.358
F 0.035 0.093 0.251
F 0.233 0.659 0.994
F 0.486 0.016 0.138
F 0.568 0.952 0.898
F 0.196 0.770 0.178
F 0.238 0.198 0.594
F 0.888 0.782 0.451
F 0.979 0.190 0.868
F 0.690 0.225 0.482
F 0.719 0.739 0.804
F 0.865 0.317 0.043
F 0.251 0.386 0.436
F 0.447 0.732 0.558
F 0.830 0.440 0.840
F 0.296 0.339 0.917
F 0.902 0.578 0.595
F 0.401 0.231 0.230
F 0.237 0.873 0.778
F 0.679 0.595 0.400
F 0.257 0.520 0.190
Ag has 7 or 8 F at 2.43–2.89 Å (uncounted ones from 2.98); B has 4 F at 1.37–1.44 Å; Pb has 10 or 11 F at 2.49–2.99 Å.
By those neighbours, the Ag polyhedra share corners and edges with one another and form chains; no two B share an anion; the Pb polyhedra share edges and faces with one another and form chains. All the bonds between cations and anions together form a three-dimensional network.
Volume 12.62 Å³/atom. Energy +8.9 meV/atom above DFT's lowest, where the learned potential had +6.9 above its own lowest of these.
On the final k-mesh, 5×3×3, the largest force is 0.022 eV/Å.
The gap is 4.35 eV, and direct.
The valence top lies at k = (0.000, 0.333, 0.000) in the calculated cell's axes, and is 88% Ag d and 11% F p. Its inverse masses along x, y and z are 0.07, 0.01 and 0.03 per electron mass.
The conduction bottom lies at k = (0.000, 0.333, 0.000) in the calculated cell's axes, and is 34% Ag s, 25% Pb p, 19% F s, 15% F p and 3% B s. Its inverse masses along x, y and z are 1.15, 0.78 and 0.94 per electron mass.
The relaxation and the bands in r²SCAN+rVV10 took 791 s on 60 CPU cores (Intel(R) Xeon(R) Processor).
In our DFT code, on that code's own k-mesh, r²SCAN without rVV10 gives a gap of 4.37 eV and the hybrid with 43.1% exact exchange 9.02 eV. That share is 1/ε∞, with ε∞ = 2.32 from r²SCAN's linear response for S26, since this one's own ε∞ wasn't calculated. Adding the shift gives 9.00 eV.

S32, an ordered state, has 34 atoms in the cell that was calculated.
Relaxed:
P1; a 4.979, b 8.857, c 10.197, α 86.7, β 89.9, γ 90.0
Ag 0.727 0.154 0.793
Ag 0.216 0.879 0.222
B 0.719 0.096 0.158
B 0.781 0.334 0.506
B 0.725 0.602 0.123
B 0.240 0.870 0.870
B 0.297 0.722 0.505
B 0.227 0.356 0.877
Pb 0.212 0.388 0.258
Pb 0.729 0.660 0.751
F 0.477 0.146 0.215
F 0.768 0.678 0.001
F 0.247 0.363 0.013
F 0.747 0.445 0.115
F 0.055 0.302 0.491
F 0.743 0.153 0.030
F 0.568 0.760 0.521
F 0.453 0.426 0.817
F 0.454 0.918 0.786
F 0.990 0.428 0.832
F 0.197 0.674 0.631
F 0.259 0.712 0.888
F 0.994 0.905 0.806
F 0.678 0.374 0.379
F 0.920 0.645 0.213
F 0.255 0.938 0.988
F 0.220 0.206 0.841
F 0.154 0.847 0.455
F 0.938 0.146 0.233
F 0.751 0.459 0.583
F 0.273 0.603 0.422
F 0.718 0.938 0.167
F 0.466 0.635 0.169
F 0.646 0.210 0.562
Ag has 8 F at 2.40–2.81 Å; B has 4 F at 1.38–1.42 Å; Pb has 10 or 11 F at 2.53–3.03 Å (uncounted ones from 3.06).
By those neighbours, the Ag polyhedra share corners with one another and form chains; no two B share an anion; the Pb polyhedra share corners and edges with one another and form chains. All the bonds between cations and anions together form a three-dimensional network.
Volume 13.20 Å³/atom. Energy +11.8 meV/atom above DFT's lowest, where the learned potential had +7.1 above its own lowest of these.
On the final k-mesh, 5×3×3, the largest force is 0.037 eV/Å.
The gap is 4.55 eV, and the smallest direct one 4.60 eV.
The valence top lies at k = (0.400, 0.000, 0.333) in the calculated cell's axes, and is 88% Ag d and 12% F p. Its inverse masses along x, y and z are 0.06, 0.00 and 0.01 per electron mass.
The conduction bottom lies at k = (0.000, 0.333, 0.000) in the calculated cell's axes, and is 37% Ag s, 21% Pb p, 18% F s, 17% F p and 3% B s. Its inverse masses along x, y and z are 1.05, 0.62 and 0.36 per electron mass.
The relaxation and the bands in r²SCAN+rVV10 took 1301 s on 60 CPU cores (Intel(R) Xeon(R) Processor).
In our DFT code, on that code's own k-mesh, r²SCAN without rVV10 gives a gap of 4.57 eV and the hybrid with 43.1% exact exchange 9.24 eV. That share is 1/ε∞, with ε∞ = 2.32 from r²SCAN's linear response for S26, since this one's own ε∞ wasn't calculated. Adding the shift gives 9.22 eV.

S345, an ordered state, assigned to no polymorph, has 34 atoms in the cell that was calculated.
Relaxed:
P1; a 5.027, b 8.653, c 10.296, α 72.5, β 86.7, γ 88.2
Ag 0.736 0.744 0.329
Ag 0.754 0.272 0.223
B 0.263 0.285 0.973
B 0.693 0.736 0.031
B 0.255 0.992 0.383
B 0.766 0.994 0.646
B 0.773 0.493 0.673
B 0.235 0.499 0.303
Pb 0.293 0.269 0.606
Pb 0.265 0.716 0.776
F 0.726 0.122 0.527
F 0.004 0.020 0.703
F 0.468 0.007 0.288
F 0.546 0.997 0.737
F 0.873 0.748 0.916
F 0.432 0.734 0.985
F 0.514 0.281 0.021
F 0.082 0.197 0.069
F 0.036 0.546 0.635
F 0.599 0.565 0.570
F 0.476 0.438 0.371
F 0.215 0.435 0.198
F 0.685 0.528 0.791
F 0.776 0.324 0.693
F 0.236 0.137 0.422
F 0.022 0.443 0.403
F 0.168 0.450 0.925
F 0.276 0.227 0.857
F 0.741 0.593 0.133
F 0.719 0.868 0.078
F 0.235 0.667 0.266
F 0.304 0.861 0.498
F 0.784 0.844 0.624
F 0.015 0.973 0.330
Ag has 7 or 9 F at 2.43–2.90 Å; B has 4 F at 1.37–1.44 Å; Pb has 8 or 11 F at 2.40–2.95 Å (uncounted ones from 2.96).
By those neighbours, the Ag polyhedra share corners and edges with one another and form sheets; no two B share an anion; the Pb polyhedra share corners and edges with one another and form sheets. All the bonds between cations and anions together form a three-dimensional network.
Volume 12.54 Å³/atom. Energy +17.9 meV/atom above DFT's lowest, where the learned potential had +17.7 above its own lowest of these.
On the final k-mesh, 5×3×3, the largest force is 0.033 eV/Å.
The gap is 4.48 eV, and direct to within 0.005 eV.
The valence top lies at k = (0.000, 0.000, 0.000) in the calculated cell's axes, and is 90% Ag d and 10% F p. Its inverse masses along x, y and z are 0.04, 0.03 and 0.02 per electron mass.
The conduction bottom lies at k = (0.000, 0.000, 0.333) in the calculated cell's axes, and is 42% Ag s, 19% F s, 17% Pb p and 16% F p. Its inverse masses along x, y and z are 0.99, 0.35 and 0.36 per electron mass.
The relaxation and the bands in r²SCAN+rVV10 took 20.62 CPU core-hours.
In our DFT code, on that code's own k-mesh, r²SCAN without rVV10 gives a gap of 4.52 eV and the hybrid with 43.1% exact exchange 8.97 eV. That share is 1/ε∞, with ε∞ = 2.32 from r²SCAN's linear response for S26, since this one's own ε∞ wasn't calculated. Adding the shift gives 8.94 eV.

S5, one ordering of polymorph F2, has 34 atoms in the cell that was calculated.
Its relaxation, from the learned potential's structure, with the volume in Å³/atom, the pressure in GPa, the largest force in eV/Å and the energy in meV/atom above the last step's:
12.726 +0.62 0.328 +1.75
12.473 +1.26 0.323 +1.17
12.498 -0.15 0.076 +0.27
12.547 -0.56 0.159 +0.37
12.524 -0.03 0.036 0.00
Relaxed:
P-1; a 6.364, b 7.367, c 9.674, α 107.1, β 99.9, γ 91.0
Ag 2i 0.258 0.658 0.077
B 2i 0.234 0.144 0.965
B 2i 0.320 0.555 0.732
B 2i 0.269 0.776 0.419
Pb 2i 0.153 0.229 0.329
F 2i 0.552 0.821 0.032
F 2i 0.617 0.584 0.204
F 2i 0.806 0.407 0.676
F 2i 0.135 0.319 0.011
F 2i 0.822 0.331 0.186
F 2i 0.860 0.161 0.477
F 2i 0.495 0.672 0.732
F 2i 0.481 0.776 0.485
F 2i 0.869 0.958 0.176
F 2i 0.741 0.101 0.672
F 2i 0.790 0.955 0.933
F 2i 0.796 0.522 0.412
Ag has 7 F at 2.38–2.66 Å; B has 4 F at 1.37–1.43 Å; Pb has 9 F at 2.54–2.70 Å.
By those neighbours, the Ag polyhedra share edges with one another and form isolated groups; no two B share an anion; no two Pb share an anion. All the bonds between cations and anions together form a three-dimensional network.

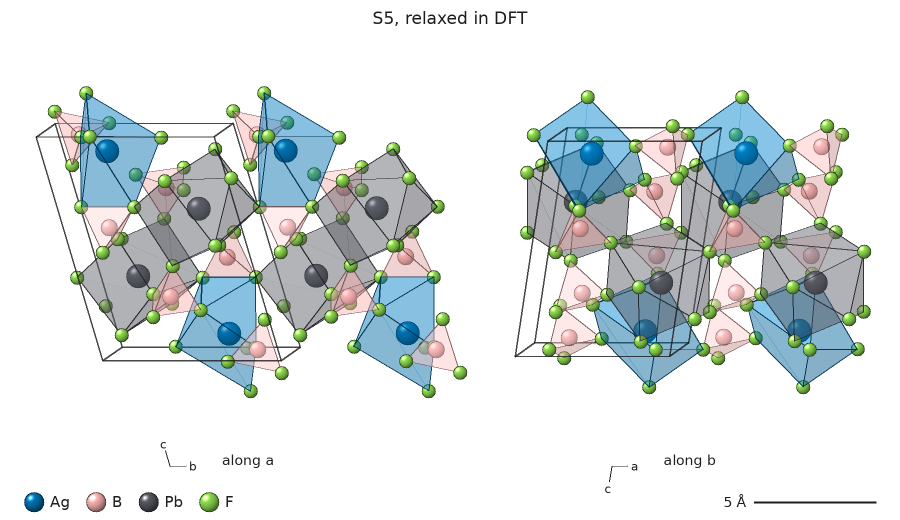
S5, relaxed in DFT, seen along a (left) and along b (right), with its conventional cell outlined. Polyhedra are drawn round Ag, B and Pb.

Volume 12.52 Å³/atom. Energy +6.0 meV/atom above DFT's lowest, where the learned potential had +4.3 above its own lowest of these.
On the final k-mesh, 4×4×3, the largest force is 0.036 eV/Å.
The gap is 4.62 eV, and direct to within 0.005 eV.
The valence top lies at k = (0.000, 0.500, 0.000) in the calculated cell's axes, and is 88% Ag d and 12% F p. Its inverse masses along x, y and z are 0.14, 0.08 and 0.01 per electron mass.
The conduction bottom lies at k = (0.000, 0.500, 0.333) in the calculated cell's axes, and is 36% Pb p, 25% Ag s, 19% F p and 15% F s. Its inverse masses along x, y and z are 0.90, 0.34 and 0.45 per electron mass.
The relaxation and the bands in r²SCAN+rVV10 took 14.12 CPU core-hours.
In our DFT code, on that code's own k-mesh, r²SCAN without rVV10 gives a gap of 4.67 eV and the hybrid with 43.1% exact exchange 9.31 eV. That share is 1/ε∞, with ε∞ = 2.32 from r²SCAN's linear response for S26, since this one's own ε∞ wasn't calculated. Adding the shift gives 9.26 eV.
The density of states per eV and atom, smeared by 0.1 eV, against the energy in eV from the valence top. An orbital's share counts only what lies in the atoms' spheres. Energies with no states are left out. Columns: total, B p, F p, Ag d, Pb s, Pb p.
-8.0: 0.19 0.01 0.11 0.00 0.02 0.00
-7.8: 0.11 0.01 0.06 0.00 0.01 0.00
-7.6: 0.10 0.01 0.06 0.00 0.01 0.00
-7.4: 0.12 0.01 0.07 0.00 0.01 0.00
-7.2: 0.44 0.06 0.30 0.00 0.00 0.00
-7.0: 1.01 0.14 0.68 0.00 0.00 0.01
-6.8: 1.44 0.20 0.99 0.00 0.00 0.00
-6.6: 1.30 0.19 0.90 0.00 0.00 0.00
-6.4: 0.50 0.07 0.35 0.00 0.00 0.00
-6.2: 0.05 0.01 0.04 0.00 0.00 0.00
-5.8: 0.09 0.00 0.05 0.00 0.02 0.00
-5.6: 0.27 0.01 0.15 0.00 0.05 0.00
-5.4: 0.16 0.01 0.09 0.00 0.03 0.00
-5.2: 0.06 0.00 0.03 0.00 0.01 0.00
-5.0: 0.14 0.00 0.10 0.00 0.00 0.00
-4.8: 0.74 0.00 0.54 0.00 0.00 0.00
-4.6: 1.04 0.01 0.78 0.01 0.00 0.00
-4.4: 1.32 0.01 1.01 0.01 0.00 0.00
-4.2: 1.28 0.01 0.99 0.01 0.01 0.00
-4.0: 0.83 0.01 0.65 0.01 0.01 0.00
-3.8: 0.64 0.00 0.51 0.01 0.01 0.00
-3.6: 1.03 0.00 0.84 0.01 0.01 0.00
-3.4: 1.19 0.00 0.98 0.01 0.01 0.00
-3.2: 0.93 0.00 0.76 0.01 0.01 0.00
-3.0: 1.25 0.00 1.05 0.01 0.01 0.00
-2.8: 1.68 0.00 1.42 0.01 0.01 0.00
-2.6: 1.27 0.00 1.08 0.01 0.01 0.00
-2.4: 0.46 0.00 0.34 0.00 0.06 0.00
-2.2: 0.29 0.00 0.19 0.00 0.07 0.00
-2.0: 0.02 0.00 0.01 0.00 0.01 0.00
-0.8: 0.01 0.00 0.00 0.01 0.00 0.00
-0.6: 0.38 0.00 0.01 0.32 0.00 0.00
-0.4: 0.97 0.00 0.05 0.82 0.00 0.00
-0.2: 1.10 0.00 0.07 0.91 0.00 0.00
0.0: 0.46 0.00 0.04 0.37 0.00 0.00
0.2: 0.02 0.00 0.00 0.01 0.00 0.00
4.6: 0.05 0.00 0.00 0.00 0.00 0.01
4.8: 0.13 0.00 0.01 0.00 0.00 0.01
5.0: 0.07 0.00 0.01 0.00 0.00 0.01
5.2: 0.09 0.00 0.01 0.00 0.00 0.02
5.4: 0.29 0.00 0.02 0.00 0.00 0.11
5.6: 0.35 0.00 0.03 0.00 0.00 0.13
5.8: 0.34 0.00 0.03 0.00 0.00 0.13
6.0: 0.26 0.00 0.03 0.00 0.00 0.10

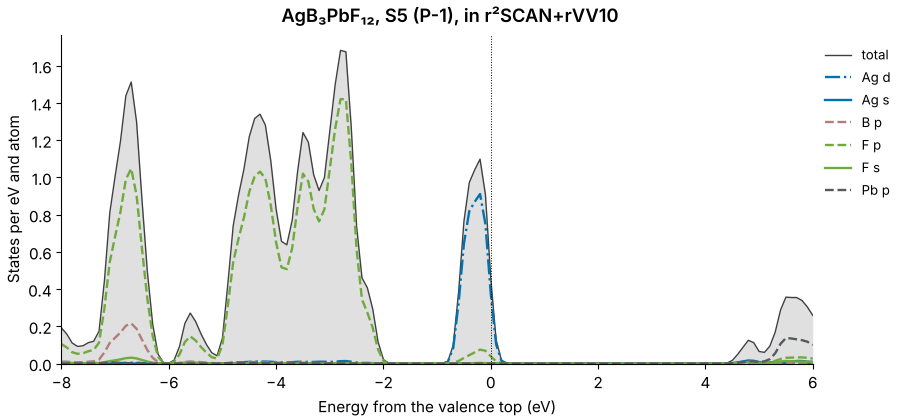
Density of states of S5, smeared by 0.1 eV. The gap on the k-mesh is 4.62 eV. The valence top has most weight on Ag d, and the conduction bottom on Pb p. No bands along a path were calculated for this cell of 34 atoms.

S6, one ordering of polymorph F3, has 34 atoms in the cell that was calculated.
Its relaxation, from the learned potential's structure, with the volume in Å³/atom, the pressure in GPa, the largest force in eV/Å and the energy in meV/atom above the last step's:
13.595 +0.67 0.330 +7.72
13.325 +0.97 0.326 +6.51
13.053 +0.15 0.144 +5.13
12.945 -0.05 0.283 +4.80
12.972 -0.09 0.190 +4.51
12.976 -0.26 0.246 +4.03
12.913 -0.37 0.163 +3.51
12.775 -0.60 0.368 +3.06
12.687 -0.42 0.347 +2.50
12.597 -0.55 0.407 +2.09
12.564 +0.61 0.454 +1.95
12.447 -0.17 0.249 +1.22
12.437 -0.34 0.326 +1.56
12.535 +0.33 0.404 +1.89
12.495 -0.58 0.337 +1.02
12.337 +0.66 0.248 +0.95
12.394 -0.13 0.223 +0.51
12.407 -0.32 0.153 +0.33
12.334 +0.16 0.190 +0.35
12.346 +0.13 0.103 +0.17
12.342 0.00 0.083 +0.10
12.312 -0.07 0.081 +0.07
12.340 -0.08 0.065 +0.02
12.320 +0.01 0.025 0.00
Relaxed:
P-1; a 5.058, b 8.538, c 10.090, α 74.2, β 88.1, γ 88.1
Ag 2i 0.271 0.275 0.625
B 2i 0.267 0.276 0.966
B 2i 0.240 0.996 0.368
B 2i 0.759 0.494 0.690
Pb 2i 0.730 0.267 0.237
F 2i 0.714 0.130 0.513
F 2i 0.001 0.026 0.689
F 2i 0.452 0.999 0.274
F 2i 0.920 0.777 0.926
F 2i 0.478 0.740 0.978
F 2i 0.004 0.549 0.625
F 2i 0.550 0.565 0.600
F 2i 0.278 0.448 0.193
F 2i 0.752 0.328 0.720
F 2i 0.224 0.148 0.398
F 2i 0.215 0.442 0.899
F 2i 0.253 0.184 0.873
Ag has 10 F at 2.41–2.87 Å (uncounted ones from 2.93); B has 4 F at 1.37–1.43 Å; Pb has 9 F at 2.46–2.78 Å.
By those neighbours, the Ag polyhedra share corners and edges with one another and form chains; no two B share an anion; no two Pb share an anion. All the bonds between cations and anions together form a three-dimensional network.

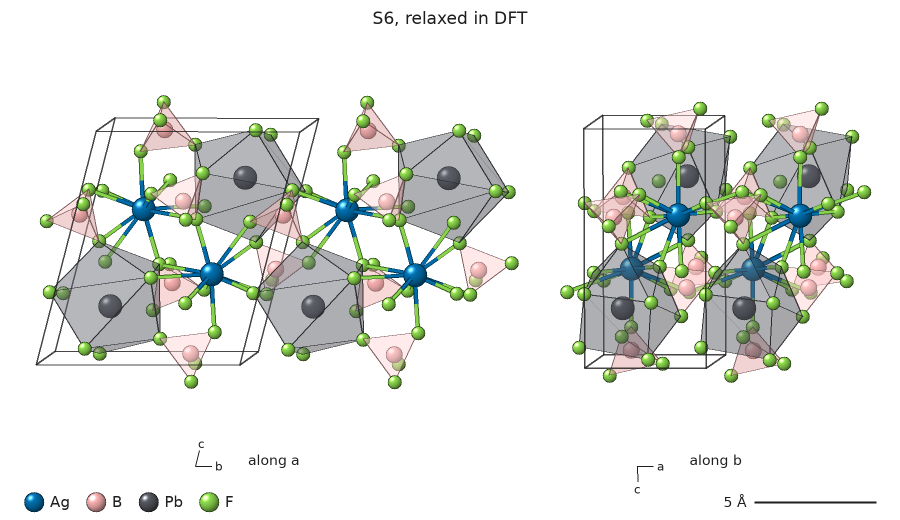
S6, relaxed in DFT, seen along a (left) and along b (right), with its conventional cell outlined. Polyhedra are drawn round B and Pb.

Volume 12.32 Å³/atom. Energy +3.4 meV/atom above DFT's lowest, where the learned potential had +4.4 above its own lowest of these.
On the final k-mesh, 5×3×3, the largest force is 0.029 eV/Å.
The gap is 4.66 eV, and the smallest direct one 4.66 eV.
The valence top lies at k = (0.400, -0.333, 0.333) in the calculated cell's axes, and is 88% Ag d and 11% F p. Its inverse masses along x, y and z are 0.01, 0.01 and 0.01 per electron mass.
The conduction bottom lies at k = (0.000, 0.333, 0.333) in the calculated cell's axes, and is 34% Ag s, 26% Pb p, 17% F s and 17% F p. Its inverse masses along x, y and z are 1.04, 0.36 and 0.58 per electron mass.
The relaxation and the bands in r²SCAN+rVV10 took 44.35 CPU core-hours.
In our DFT code, on that code's own k-mesh, r²SCAN without rVV10 gives a gap of 4.68 eV and the hybrid with 43.1% exact exchange 9.33 eV. That share is 1/ε∞, with ε∞ = 2.32 from r²SCAN's linear response for S26, since this one's own ε∞ wasn't calculated. Adding the shift gives 9.31 eV.
The r²SCAN and hybrid runs together took 1.55 CPU core-hours.
The density of states per eV and atom, smeared by 0.1 eV, against the energy in eV from the valence top. An orbital's share counts only what lies in the atoms' spheres. Energies with no states are left out. Columns: total, B p, F p, Ag d, Pb s, Pb p.
-8.0: 0.17 0.00 0.10 0.00 0.01 0.00
-7.8: 0.15 0.01 0.08 0.00 0.02 0.00
-7.6: 0.14 0.01 0.08 0.00 0.02 0.00
-7.4: 0.10 0.01 0.06 0.00 0.01 0.00
-7.2: 0.50 0.06 0.33 0.00 0.01 0.00
-7.0: 0.97 0.13 0.65 0.00 0.00 0.00
-6.8: 1.11 0.15 0.75 0.00 0.00 0.00
-6.6: 1.11 0.16 0.77 0.00 0.00 0.00
-6.4: 0.64 0.09 0.45 0.00 0.00 0.00
-6.2: 0.45 0.07 0.32 0.00 0.00 0.00
-6.0: 0.13 0.01 0.08 0.00 0.01 0.00
-5.8: 0.27 0.02 0.16 0.00 0.04 0.00
-5.6: 0.17 0.01 0.10 0.00 0.02 0.00
-5.4: 0.05 0.00 0.03 0.00 0.01 0.00
-5.2: 0.07 0.00 0.05 0.00 0.00 0.00
-5.0: 0.32 0.00 0.23 0.00 0.00 0.00
-4.8: 0.66 0.00 0.48 0.00 0.00 0.00
-4.6: 0.91 0.01 0.68 0.01 0.00 0.01
-4.4: 0.99 0.01 0.76 0.01 0.00 0.00
-4.2: 0.94 0.01 0.72 0.01 0.00 0.00
-4.0: 0.88 0.01 0.69 0.01 0.00 0.00
-3.8: 1.13 0.01 0.90 0.01 0.00 0.00
-3.6: 0.98 0.01 0.79 0.01 0.00 0.00
-3.4: 1.20 0.01 0.99 0.01 0.01 0.00
-3.2: 1.16 0.00 0.96 0.01 0.01 0.00
-3.0: 1.28 0.00 1.06 0.01 0.02 0.00
-2.8: 1.49 0.00 1.25 0.01 0.02 0.00
-2.6: 1.13 0.00 0.95 0.01 0.02 0.00
-2.4: 0.50 0.00 0.41 0.00 0.03 0.00
-2.2: 0.41 0.00 0.28 0.00 0.09 0.00
-2.0: 0.09 0.00 0.06 0.00 0.02 0.00
-0.6: 0.38 0.00 0.01 0.32 0.00 0.00
-0.4: 1.29 0.00 0.06 1.09 0.00 0.00
-0.2: 0.81 0.00 0.06 0.67 0.00 0.00
0.0: 0.42 0.00 0.04 0.34 0.00 0.00
0.2: 0.03 0.00 0.00 0.03 0.00 0.00
4.6: 0.02 0.00 0.00 0.00 0.00 0.00
4.8: 0.08 0.00 0.01 0.00 0.00 0.01
5.0: 0.09 0.00 0.01 0.00 0.00 0.01
5.2: 0.15 0.00 0.01 0.00 0.00 0.04
5.4: 0.20 0.00 0.02 0.00 0.00 0.06
5.6: 0.22 0.00 0.02 0.00 0.00 0.08
5.8: 0.37 0.00 0.04 0.00 0.00 0.13
6.0: 0.44 0.01 0.05 0.00 0.00 0.17

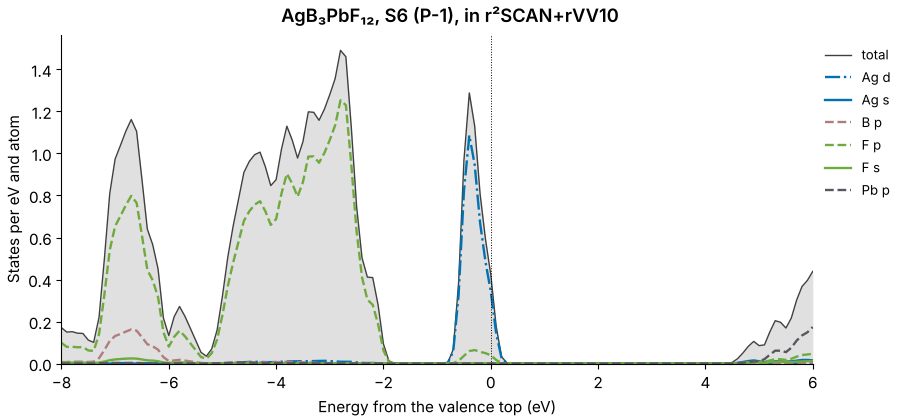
Density of states of S6, smeared by 0.1 eV. The gap on the k-mesh is 4.66 eV. The valence top has most weight on Ag d, and the conduction bottom on Ag s. No bands along a path were calculated for this cell of 34 atoms.

S9, an ordered state, has 34 atoms in the cell that was calculated.
Its relaxation, from the learned potential's structure, with the volume in Å³/atom, the pressure in GPa, the largest force in eV/Å and the energy in meV/atom above the last step's:
12.363 +0.70 0.333 +2.36
12.118 +1.31 0.337 +1.57
12.020 -0.12 0.356 +0.69
12.053 -0.37 0.242 +0.77
12.068 +0.14 0.169 +0.43
12.056 -0.01 0.097 +0.21
12.010 -0.10 0.179 +0.21
12.014 -0.05 0.099 +0.14
12.029 +0.02 0.055 +0.11
12.004 -0.01 0.058 +0.08
11.987 -0.03 0.073 +0.06
11.988 -0.05 0.066 +0.03
11.975 +0.01 0.026 0.00
Relaxed:
P1; a 6.542, b 7.000, c 8.980, α 90.4, β 90.1, γ 98.1
Ag 0.102 0.807 0.137
Ag 0.984 0.091 0.631
B 0.825 0.723 0.806
B 0.587 0.777 0.177
B 0.875 0.491 0.437
B 0.263 0.183 0.301
B 0.502 0.126 0.673
B 0.213 0.412 0.935
Pb 0.741 0.258 0.063
Pb 0.348 0.642 0.565
F 0.751 0.923 0.214
F 0.972 0.419 0.562
F 0.670 0.604 0.153
F 0.689 0.549 0.478
F 0.338 0.981 0.708
F 0.399 0.351 0.975
F 0.885 0.860 0.918
F 0.203 0.047 0.413
F 0.119 0.148 0.183
F 0.816 0.537 0.859
F 0.247 0.558 0.830
F 0.604 0.071 0.548
F 0.417 0.298 0.649
F 0.076 0.254 0.879
F 0.457 0.155 0.246
F 0.632 0.751 0.749
F 0.011 0.650 0.385
F 0.484 0.830 0.051
F 0.444 0.752 0.295
F 0.844 0.345 0.329
F 0.644 0.153 0.792
F 0.118 0.483 0.061
F 0.271 0.370 0.356
F 0.970 0.756 0.689
Ag has 7 F at 2.38–2.74 Å; B has 4 F at 1.39–1.42 Å; Pb has 10 F at 2.51–2.92 Å.
By those neighbours, no two Ag share an anion; no two B share an anion; no two Pb share an anion. All the bonds between cations and anions together form a three-dimensional network.

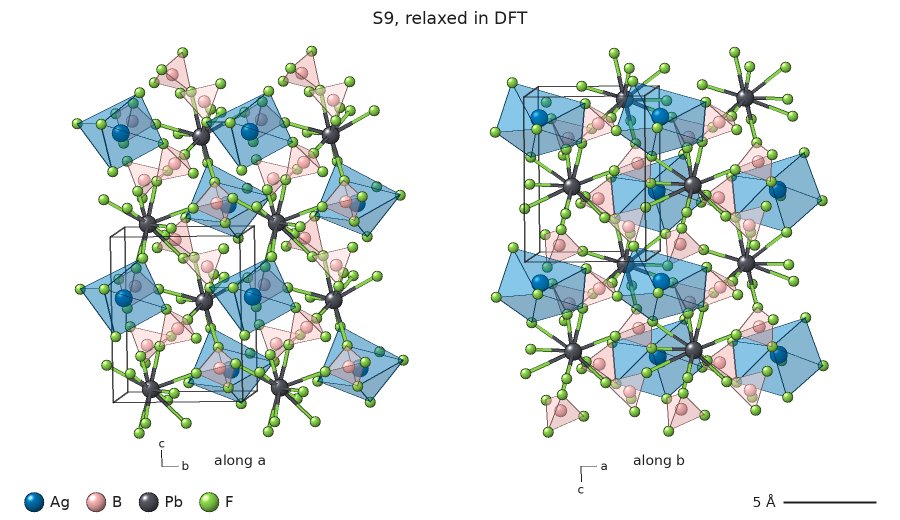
S9, relaxed in DFT, seen along a (left) and along b (right), with its conventional cell outlined. Polyhedra are drawn round Ag and B.

Volume 11.98 Å³/atom. Energy +3.3 meV/atom above DFT's lowest, where the learned potential had +5.0 above its own lowest of these.
On the final k-mesh, 4×4×3, the largest force is 0.025 eV/Å.
The gap is 4.54 eV, and direct.
The valence top lies at k = (0.000, 0.500, 0.000) in the calculated cell's axes, and is 85% Ag d and 14% F p. Its inverse masses along x, y and z are 0.01, 0.21 and 0.16 per electron mass.
The conduction bottom lies at k = (0.000, 0.500, 0.000) in the calculated cell's axes, and is 47% Pb p, 18% F p, 16% Ag s and 12% F s. Its inverse masses along x, y and z are 0.60, 0.60 and 0.35 per electron mass.
The relaxation and the bands in r²SCAN+rVV10 took 1345 s on 60 CPU cores (Intel(R) Xeon(R) Processor).
In our DFT code, on that code's own k-mesh, r²SCAN without rVV10 gives a gap of 4.67 eV and the hybrid with 43.1% exact exchange 9.26 eV. That share is 1/ε∞, with ε∞ = 2.32 from r²SCAN's linear response for S26, since this one's own ε∞ wasn't calculated. Adding the shift gives 9.13 eV.
The density of states per eV and atom, smeared by 0.1 eV, against the energy in eV from the valence top. An orbital's share counts only what lies in the atoms' spheres. Energies with no states are left out. Columns: total, B p, F p, Ag d, Pb s, Pb p.
-8.0: 0.10 0.01 0.06 0.00 0.01 0.00
-7.8: 0.15 0.01 0.09 0.00 0.01 0.00
-7.6: 0.11 0.01 0.07 0.00 0.01 0.00
-7.4: 0.41 0.05 0.27 0.00 0.00 0.00
-7.2: 0.88 0.12 0.59 0.00 0.00 0.00
-7.0: 1.14 0.16 0.78 0.00 0.00 0.00
-6.8: 1.08 0.15 0.75 0.00 0.00 0.00
-6.6: 1.00 0.15 0.70 0.00 0.00 0.00
-6.4: 0.21 0.03 0.15 0.00 0.00 0.00
-6.0: 0.08 0.00 0.04 0.00 0.01 0.00
-5.8: 0.26 0.01 0.14 0.00 0.04 0.00
-5.6: 0.21 0.01 0.11 0.00 0.04 0.00
-5.4: 0.04 0.00 0.02 0.00 0.01 0.00
-5.2: 0.12 0.00 0.08 0.00 0.00 0.00
-5.0: 0.70 0.00 0.51 0.01 0.00 0.00
-4.8: 0.96 0.01 0.71 0.01 0.00 0.00
-4.6: 1.06 0.01 0.81 0.01 0.00 0.00
-4.4: 1.22 0.01 0.95 0.01 0.01 0.00
-4.2: 1.01 0.01 0.79 0.01 0.01 0.00
-4.0: 0.81 0.01 0.64 0.01 0.01 0.00
-3.8: 0.77 0.00 0.62 0.01 0.01 0.00
-3.6: 1.05 0.00 0.86 0.01 0.01 0.00
-3.4: 1.22 0.00 1.00 0.01 0.02 0.00
-3.2: 1.32 0.00 1.09 0.01 0.02 0.00
-3.0: 1.52 0.00 1.27 0.01 0.02 0.00
-2.8: 1.54 0.00 1.31 0.01 0.01 0.00
-2.6: 0.58 0.00 0.45 0.00 0.06 0.00
-2.4: 0.25 0.00 0.17 0.00 0.05 0.00
-2.2: 0.01 0.00 0.00 0.00 0.00 0.00
-1.0: 0.01 0.00 0.00 0.01 0.00 0.00
-0.8: 0.50 0.00 0.02 0.43 0.00 0.00
-0.6: 1.06 0.00 0.04 0.89 0.00 0.00
-0.4: 0.68 0.00 0.05 0.56 0.00 0.00
-0.2: 0.32 0.00 0.03 0.25 0.00 0.00
0.0: 0.35 0.00 0.04 0.28 0.00 0.00
0.2: 0.02 0.00 0.00 0.01 0.00 0.00
4.6: 0.07 0.00 0.01 0.00 0.00 0.01
4.8: 0.22 0.00 0.02 0.00 0.00 0.04
5.0: 0.20 0.00 0.02 0.00 0.00 0.06
5.2: 0.19 0.00 0.02 0.00 0.00 0.07
5.4: 0.27 0.00 0.03 0.00 0.00 0.10
5.6: 0.22 0.00 0.02 0.00 0.00 0.08
5.8: 0.37 0.01 0.04 0.00 0.00 0.13
6.0: 0.23 0.00 0.02 0.00 0.00 0.08
6.2: 0.35 0.01 0.03 0.00 0.00 0.14
6.4: 0.21 0.00 0.02 0.00 0.00 0.09
8.4: 0.01 0.00 0.00 0.00 0.00 0.00
8.6: 0.09 0.00 0.01 0.00 0.00 0.00
8.8: 0.18 0.00 0.01 0.00 0.00 0.01
9.0: 0.10 0.00 0.01 0.00 0.00 0.00
9.2: 0.16 0.00 0.01 0.00 0.00 0.00
9.4: 0.14 0.00 0.01 0.00 0.00 0.00
9.6: 0.18 0.00 0.01 0.00 0.00 0.01
9.8: 0.15 0.00 0.01 0.00 0.00 0.00
10.0: 0.15 0.00 0.01 0.00 0.00 0.00
10.2: 0.17 0.00 0.02 0.00 0.00 0.00
10.4: 0.27 0.00 0.03 0.00 0.00 0.01
10.6: 0.15 0.00 0.02 0.00 0.00 0.00
10.8: 0.02 0.00 0.00 0.00 0.00 0.00
11.0: 0.02 0.00 0.00 0.00 0.00 0.00
11.2: 0.14 0.00 0.02 0.00 0.00 0.00
11.4: 0.23 0.01 0.03 0.00 0.00 0.00
11.6: 0.28 0.01 0.03 0.00 0.00 0.01
11.8: 0.25 0.01 0.03 0.00 0.00 0.00
12.0: 0.21 0.01 0.02 0.00 0.00 0.00
12.2: 0.30 0.02 0.03 0.00 0.00 0.00
12.4: 0.33 0.03 0.04 0.00 0.00 0.00
12.6: 0.36 0.04 0.04 0.00 0.00 0.00
12.8: 0.40 0.05 0.05 0.00 0.00 0.00
13.0: 0.41 0.06 0.05 0.00 0.00 0.00
13.2: 0.51 0.08 0.07 0.00 0.00 0.00
13.4: 0.51 0.08 0.07 0.00 0.00 0.00
13.6: 0.54 0.10 0.08 0.00 0.00 0.00
13.8: 0.58 0.11 0.08 0.00 0.00 0.01
14.0: 0.59 0.13 0.09 0.00 0.00 0.00

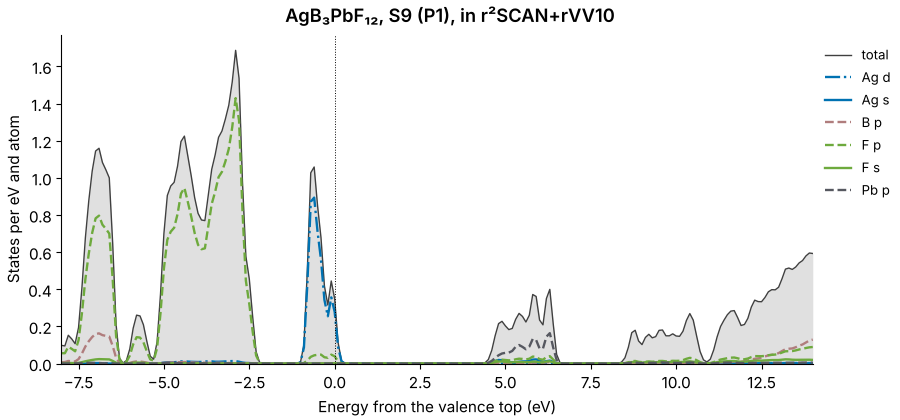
Density of states of S9, smeared by 0.1 eV. The gap on the k-mesh is 4.54 eV. The valence top has most weight on Ag d, and the conduction bottom on Pb p. No bands along a path were calculated for this cell of 34 atoms.
